# The electronic structure of Ta4Se3O19, state by state

The nominal charges in Ta4Se3O19 are Ta +5, Se +6 and O -2. A search with a learned interatomic potential found its low states, of which a few were chosen to stand for the rest. The states were relaxed in DFT (VASP 6.6.1, r²SCAN+rVV10, PAW, a cutoff of 600 eV, no spin-orbit coupling and no U), keeping their symmetry. They were picked by the potential's energies, as the lowest states of the close polymorphs and of some unlike ones, so some low states are left out. The relaxations used a coarser k-mesh than the final energies and bands. Spins started parallel, so other magnetic orders weren't tried here. A structure is given by its space group, its conventional cell in Å and degrees, and one atom of each site, with its Wyckoff position and fractional coordinates. Wave vectors and meshes refer to the primitive cell that was calculated, which isn't always the one printed. An atom's neighbours are those within 1.2 times the distance of its nearest, with each distance scaled by the two atoms' covalent radii, and any within the sum of those radii.

S1, an ordered state, has 26 atoms in the cell that was calculated.
Its relaxation, from the learned potential's structure, with the volume in Å³/atom, the pressure in GPa, the largest force in eV/Å and the energy in meV/atom above the last step's:
13.632 +2.10 0.727 +2.01
13.906 +0.65 0.704 +3.12
13.662 -0.12 0.091 +0.19
13.664 -0.35 0.260 +0.66
13.669 +0.34 0.072 -0.02
13.726 -0.17 0.083 +0.29
13.735 -0.32 0.062 +0.21
13.691 -0.14 0.042 +0.07
13.703 -0.20 0.038 +0.06
13.688 -0.05 0.014 0.00
Relaxed:
P1; a 7.092, b 7.117, c 8.221, α 74.6, β 88.9, γ 63.6
Ta 0.701 0.435 0.139
Ta 0.131 0.899 0.091
Ta 0.921 0.622 0.432
Ta 0.777 0.839 0.806
Se 0.602 0.362 0.545
Se 0.222 0.066 0.665
Se 0.497 0.072 0.154
O 0.265 0.077 0.185
O 0.880 0.156 0.100
O 0.590 0.988 0.991
O 0.488 0.979 0.672
O 0.428 0.682 0.125
O 0.153 0.336 0.553
O 0.176 0.086 0.862
O 0.759 0.146 0.713
O 0.911 0.743 0.626
O 0.013 0.792 0.955
O 0.654 0.915 0.333
O 0.287 0.460 0.810
O 0.719 0.259 0.386
O 0.459 0.324 0.126
O 0.708 0.531 0.556
O 0.371 0.578 0.786
O 0.751 0.586 0.923
O 0.093 0.738 0.309
O 0.865 0.527 0.249
Ta has 6 O at 1.86–2.20 Å; Se has 3 or 4 O at 1.62–1.74 Å; O–O contacts of 1.21 Å.
By those neighbours, the Ta polyhedra share corners with one another and form a three-dimensional network; no two Se share an anion. All the bonds between cations and anions together form isolated groups and a three-dimensional network.

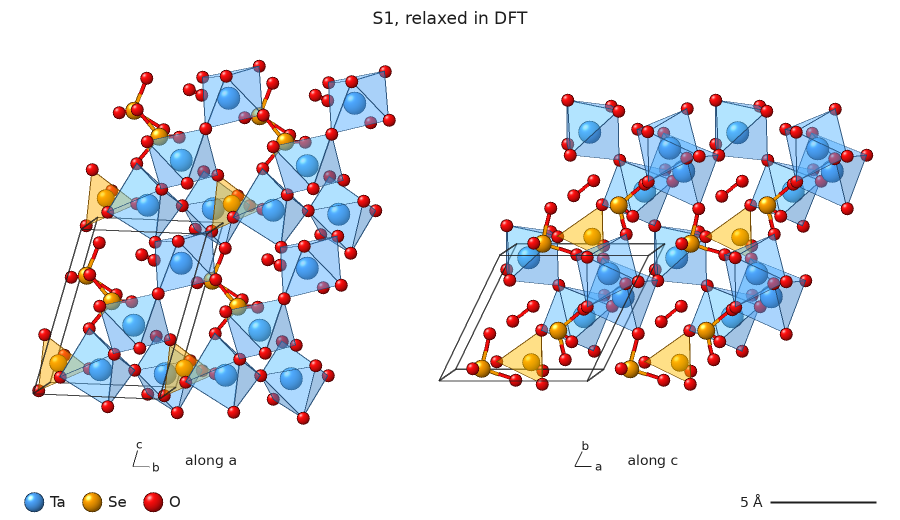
S1, relaxed in DFT, seen along a (left) and along c (right), with its conventional cell outlined. Polyhedra are drawn round Ta and Se where four to nine neighbours enclose it.

Volume 13.69 Å³/atom. Energy 0.0 meV/atom above DFT's lowest, where the learned potential had 0.0 above its own lowest of these.
On the final k-mesh, 4×4×3, the largest force is 0.044 eV/Å.
The gap is 2.80 eV, and the smallest direct one 2.81 eV.
The valence top lies at T_2 in the up spin, and is 84% O p, 7% Se p and 4% Se s. Its inverse masses along x, y and z are 0.33, 0.22 and 0.10 per electron mass.
The conduction bottom lies at T_2 in the down spin, and is 94% O p. Its inverse masses along x, y and z are 0.06, 0.08 and 0.03 per electron mass.
The net moment's size is 2.00 μB for the 26 atoms, with O 0.00 to 0.90 in the atoms' spheres.
The relaxation and the bands in r²SCAN+rVV10 took 5938 s on 16 CPU cores (Intel(R) Xeon(R) Processor).
The bands nearest the valence top, in eV from it, for the up spin:
Γ: -0.64 -0.58 -0.49 -0.41 -0.32 -0.25 -0.23 -0.08 3.71 3.77 4.20 4.28 4.74 4.90 5.16 5.34
X: -0.70 -0.57 -0.49 -0.46 -0.39 -0.32 -0.15 -0.07 3.76 3.94 4.11 4.61 4.73 4.94 4.99 5.38
Y: -0.63 -0.59 -0.50 -0.43 -0.37 -0.26 -0.14 -0.07 3.70 4.07 4.27 4.61 4.85 5.04 5.27 5.52
Z: -0.60 -0.57 -0.49 -0.42 -0.37 -0.30 -0.20 -0.11 3.86 3.98 4.49 4.54 4.85 4.93 5.25 5.54
R_2: -0.69 -0.63 -0.58 -0.45 -0.38 -0.27 -0.18 -0.04 3.64 4.01 4.04 4.49 4.81 4.88 5.10 5.27
T_2: -0.76 -0.65 -0.52 -0.45 -0.35 -0.28 -0.14 0.00 3.65 3.94 4.07 4.55 4.78 4.99 5.20 5.36
U_2: -0.69 -0.65 -0.53 -0.45 -0.38 -0.30 -0.26 -0.03 3.76 4.05 4.28 4.76 4.82 5.15 5.27 5.37
V_2: -0.61 -0.53 -0.48 -0.45 -0.34 -0.25 -0.17 -0.08 3.80 4.25 4.45 4.75 4.89 4.97 5.19 5.28
0.2 of the way from Γ to X: -0.65 -0.59 -0.49 -0.41 -0.33 -0.26 -0.21 -0.08 3.72 3.81 4.10 4.37 4.73 4.91 5.17 5.33
0.4 of the way from Γ to X: -0.65 -0.59 -0.50 -0.41 -0.37 -0.28 -0.19 -0.07 3.75 3.89 4.00 4.46 4.72 4.93 5.18 5.30
0.6 of the way from Γ to X: -0.67 -0.56 -0.50 -0.41 -0.40 -0.30 -0.17 -0.07 3.80 3.87 4.04 4.50 4.74 4.95 5.14 5.26
0.8 of the way from Γ to X: -0.69 -0.56 -0.49 -0.44 -0.40 -0.32 -0.15 -0.07 3.78 3.90 4.10 4.55 4.75 4.96 5.03 5.32
0.2 of the way from Y to Γ: -0.63 -0.59 -0.50 -0.43 -0.37 -0.26 -0.15 -0.07 3.71 4.04 4.23 4.62 4.85 5.00 5.25 5.45
0.4 of the way from Y to Γ: -0.62 -0.57 -0.50 -0.43 -0.38 -0.25 -0.17 -0.07 3.73 3.96 4.16 4.61 4.77 4.98 5.23 5.38
0.6 of the way from Y to Γ: -0.62 -0.57 -0.50 -0.43 -0.35 -0.25 -0.20 -0.07 3.75 3.86 4.12 4.49 4.75 4.96 5.20 5.35
0.8 of the way from Y to Γ: -0.62 -0.58 -0.50 -0.42 -0.33 -0.24 -0.22 -0.08 3.73 3.79 4.15 4.36 4.75 4.92 5.17 5.34
0.2 of the way from Γ to Z: -0.65 -0.60 -0.48 -0.43 -0.32 -0.26 -0.23 -0.08 3.74 3.80 4.14 4.37 4.74 4.92 5.16 5.34
0.4 of the way from Γ to Z: -0.67 -0.62 -0.48 -0.46 -0.33 -0.27 -0.22 -0.09 3.77 3.92 4.11 4.52 4.70 4.95 5.20 5.34
0.6 of the way from Γ to Z: -0.66 -0.61 -0.51 -0.45 -0.35 -0.27 -0.21 -0.10 3.80 3.98 4.21 4.61 4.70 4.96 5.30 5.34
0.8 of the way from Γ to Z: -0.60 -0.59 -0.51 -0.44 -0.36 -0.29 -0.20 -0.11 3.84 3.98 4.40 4.55 4.80 4.95 5.27 5.49
0.2 of the way from R_2 to Γ: -0.68 -0.65 -0.57 -0.45 -0.38 -0.27 -0.19 -0.03 3.63 3.88 4.08 4.55 4.85 4.93 5.13 5.30
0.4 of the way from R_2 to Γ: -0.70 -0.65 -0.56 -0.46 -0.37 -0.26 -0.20 -0.03 3.61 3.79 3.99 4.64 4.97 5.01 5.20 5.34
0.6 of the way from R_2 to Γ: -0.67 -0.64 -0.52 -0.46 -0.37 -0.25 -0.22 -0.04 3.63 3.79 3.90 4.66 4.93 5.08 5.14 5.33
0.8 of the way from R_2 to Γ: -0.64 -0.61 -0.50 -0.43 -0.34 -0.25 -0.23 -0.06 3.69 3.79 3.96 4.56 4.77 4.95 5.15 5.33
0.2 of the way from Γ to T_2: -0.65 -0.60 -0.49 -0.44 -0.32 -0.26 -0.23 -0.07 3.72 3.77 4.06 4.44 4.75 4.92 5.15 5.34
0.4 of the way from Γ to T_2: -0.68 -0.61 -0.53 -0.47 -0.34 -0.27 -0.21 -0.05 3.73 3.80 3.94 4.62 4.76 4.96 5.13 5.35
0.6 of the way from Γ to T_2: -0.69 -0.62 -0.56 -0.46 -0.34 -0.29 -0.17 -0.03 3.70 3.87 3.92 4.66 4.82 4.99 5.08 5.34
0.8 of the way from Γ to T_2: -0.72 -0.65 -0.53 -0.46 -0.35 -0.29 -0.15 -0.01 3.66 3.92 4.01 4.59 4.81 5.01 5.11 5.36
0.2 of the way from U_2 to Γ: -0.68 -0.65 -0.52 -0.46 -0.37 -0.30 -0.26 -0.04 3.76 4.00 4.22 4.73 4.87 5.14 5.27 5.39
0.4 of the way from U_2 to Γ: -0.68 -0.62 -0.49 -0.48 -0.36 -0.29 -0.26 -0.05 3.76 3.91 4.10 4.69 4.91 5.11 5.28 5.40
0.6 of the way from U_2 to Γ: -0.69 -0.60 -0.48 -0.45 -0.35 -0.27 -0.24 -0.06 3.76 3.84 4.00 4.65 4.87 5.06 5.21 5.30
0.8 of the way from U_2 to Γ: -0.66 -0.60 -0.49 -0.42 -0.33 -0.26 -0.23 -0.07 3.73 3.78 4.05 4.49 4.77 4.94 5.16 5.33
0.2 of the way from Γ to V_2: -0.63 -0.58 -0.49 -0.43 -0.34 -0.25 -0.22 -0.08 3.76 3.80 4.19 4.31 4.75 4.93 5.18 5.34
0.4 of the way from Γ to V_2: -0.63 -0.59 -0.48 -0.43 -0.38 -0.26 -0.21 -0.07 3.83 3.93 4.15 4.42 4.76 4.99 5.21 5.34
0.6 of the way from Γ to V_2: -0.65 -0.58 -0.48 -0.42 -0.37 -0.26 -0.20 -0.07 3.85 4.12 4.19 4.57 4.75 5.08 5.20 5.32
0.8 of the way from Γ to V_2: -0.62 -0.56 -0.48 -0.43 -0.35 -0.25 -0.18 -0.08 3.82 4.21 4.39 4.67 4.80 5.10 5.18 5.26
The bands nearest the valence top, in eV from it, for the down spin:
Γ: -0.78 -0.62 -0.61 -0.57 -0.46 -0.39 -0.28 -0.15 2.84 2.90 3.72 3.78 4.21 4.29 4.77 4.90
X: -0.78 -0.72 -0.66 -0.48 -0.45 -0.40 -0.37 -0.17 2.83 2.90 3.76 3.96 4.11 4.63 4.74 4.96
Y: -0.76 -0.69 -0.62 -0.54 -0.45 -0.39 -0.35 -0.06 2.83 2.90 3.71 4.09 4.29 4.62 4.85 5.05
Z: -0.79 -0.69 -0.57 -0.55 -0.47 -0.40 -0.34 -0.12 2.81 2.91 3.88 4.00 4.51 4.54 4.86 4.94
R_2: -0.82 -0.72 -0.68 -0.61 -0.55 -0.41 -0.37 -0.04 2.81 2.93 3.65 4.01 4.06 4.52 4.82 4.89
T_2: -0.83 -0.77 -0.72 -0.61 -0.50 -0.42 -0.30 -0.01 2.80 2.93 3.67 3.96 4.08 4.58 4.79 5.00
U_2: -0.73 -0.68 -0.67 -0.59 -0.47 -0.42 -0.36 -0.21 2.81 2.91 3.79 4.07 4.29 4.77 4.84 5.16
V_2: -0.77 -0.70 -0.57 -0.52 -0.46 -0.38 -0.32 -0.11 2.84 2.92 3.80 4.25 4.47 4.76 4.89 4.98
0.2 of the way from Γ to X: -0.77 -0.65 -0.60 -0.57 -0.46 -0.39 -0.29 -0.15 2.84 2.90 3.72 3.83 4.11 4.38 4.75 4.91
0.4 of the way from Γ to X: -0.78 -0.68 -0.60 -0.55 -0.47 -0.39 -0.31 -0.16 2.83 2.90 3.75 3.91 4.01 4.46 4.74 4.94
0.6 of the way from Γ to X: -0.80 -0.71 -0.62 -0.52 -0.47 -0.38 -0.34 -0.16 2.83 2.90 3.81 3.88 4.06 4.51 4.75 4.96
0.8 of the way from Γ to X: -0.79 -0.72 -0.65 -0.50 -0.46 -0.39 -0.37 -0.17 2.83 2.90 3.78 3.92 4.11 4.57 4.75 4.98
0.2 of the way from Y to Γ: -0.76 -0.70 -0.61 -0.54 -0.45 -0.41 -0.34 -0.07 2.83 2.90 3.72 4.06 4.24 4.63 4.86 5.01
0.4 of the way from Y to Γ: -0.76 -0.71 -0.59 -0.53 -0.46 -0.42 -0.32 -0.09 2.83 2.90 3.74 3.98 4.17 4.62 4.79 4.99
0.6 of the way from Y to Γ: -0.76 -0.70 -0.59 -0.54 -0.47 -0.41 -0.30 -0.11 2.83 2.90 3.76 3.87 4.13 4.50 4.77 4.97
0.8 of the way from Y to Γ: -0.77 -0.66 -0.59 -0.56 -0.47 -0.40 -0.28 -0.14 2.84 2.90 3.74 3.80 4.16 4.37 4.77 4.93
0.2 of the way from Γ to Z: -0.79 -0.66 -0.61 -0.57 -0.46 -0.41 -0.29 -0.15 2.83 2.90 3.75 3.81 4.15 4.38 4.76 4.92
0.4 of the way from Γ to Z: -0.76 -0.69 -0.65 -0.56 -0.47 -0.43 -0.30 -0.14 2.83 2.91 3.78 3.93 4.11 4.53 4.72 4.96
0.6 of the way from Γ to Z: -0.72 -0.69 -0.64 -0.56 -0.50 -0.42 -0.31 -0.13 2.82 2.91 3.82 4.00 4.21 4.62 4.71 4.97
0.8 of the way from Γ to Z: -0.77 -0.68 -0.59 -0.55 -0.49 -0.41 -0.32 -0.12 2.81 2.91 3.86 4.00 4.42 4.57 4.81 4.96
0.2 of the way from R_2 to Γ: -0.78 -0.73 -0.67 -0.62 -0.54 -0.41 -0.36 -0.05 2.81 2.93 3.64 3.90 4.09 4.57 4.87 4.94
0.4 of the way from R_2 to Γ: -0.80 -0.70 -0.67 -0.63 -0.52 -0.42 -0.36 -0.07 2.82 2.91 3.62 3.81 4.01 4.65 4.98 5.02
0.6 of the way from R_2 to Γ: -0.78 -0.70 -0.65 -0.58 -0.49 -0.43 -0.34 -0.11 2.83 2.90 3.65 3.80 3.92 4.68 4.94 5.09
0.8 of the way from R_2 to Γ: -0.76 -0.66 -0.62 -0.56 -0.47 -0.41 -0.30 -0.14 2.83 2.90 3.70 3.81 3.97 4.57 4.79 4.96
0.2 of the way from Γ to T_2: -0.77 -0.65 -0.62 -0.57 -0.46 -0.41 -0.29 -0.14 2.83 2.90 3.73 3.78 4.07 4.45 4.77 4.93
0.4 of the way from Γ to T_2: -0.74 -0.70 -0.65 -0.58 -0.49 -0.43 -0.32 -0.11 2.83 2.90 3.75 3.82 3.94 4.63 4.78 4.97
0.6 of the way from Γ to T_2: -0.79 -0.73 -0.66 -0.60 -0.53 -0.42 -0.32 -0.07 2.81 2.91 3.72 3.89 3.93 4.68 4.83 5.00
0.8 of the way from Γ to T_2: -0.82 -0.76 -0.69 -0.61 -0.52 -0.42 -0.31 -0.03 2.80 2.92 3.69 3.93 4.02 4.62 4.83 5.02
0.2 of the way from U_2 to Γ: -0.75 -0.70 -0.64 -0.58 -0.47 -0.44 -0.35 -0.20 2.81 2.91 3.78 4.02 4.24 4.74 4.88 5.15
0.4 of the way from U_2 to Γ: -0.75 -0.72 -0.64 -0.55 -0.47 -0.46 -0.33 -0.19 2.82 2.91 3.78 3.93 4.11 4.71 4.92 5.12
0.6 of the way from U_2 to Γ: -0.78 -0.69 -0.65 -0.55 -0.46 -0.44 -0.31 -0.17 2.83 2.90 3.77 3.86 4.01 4.66 4.88 5.07
0.8 of the way from U_2 to Γ: -0.77 -0.65 -0.63 -0.56 -0.46 -0.41 -0.29 -0.15 2.83 2.90 3.74 3.80 4.06 4.50 4.79 4.94
0.2 of the way from Γ to V_2: -0.77 -0.66 -0.60 -0.57 -0.46 -0.41 -0.28 -0.15 2.84 2.90 3.76 3.82 4.19 4.32 4.77 4.93
0.4 of the way from Γ to V_2: -0.78 -0.66 -0.61 -0.57 -0.46 -0.42 -0.29 -0.15 2.83 2.91 3.84 3.95 4.16 4.43 4.77 5.00
0.6 of the way from Γ to V_2: -0.77 -0.68 -0.63 -0.56 -0.47 -0.38 -0.31 -0.14 2.83 2.91 3.86 4.13 4.21 4.58 4.76 5.08
0.8 of the way from Γ to V_2: -0.75 -0.70 -0.59 -0.55 -0.46 -0.37 -0.32 -0.12 2.83 2.91 3.82 4.22 4.41 4.68 4.81 5.10
The density of states per eV and atom, smeared by 0.1 eV, against the energy in eV from the valence top. An orbital's share counts only what lies in the atoms' spheres. Energies with no states are left out. Columns: total, O p, Se p, Ta d, up, down.
-7.6: 0.08 0.06 0.00 0.00 0.08 0.00
-7.4: 0.32 0.24 0.01 0.00 0.31 0.00
-7.2: 0.25 0.17 0.02 0.01 0.18 0.07
-7.0: 0.28 0.16 0.05 0.02 0.16 0.12
-6.8: 0.26 0.14 0.05 0.01 0.13 0.12
-6.6: 0.18 0.09 0.04 0.01 0.10 0.08
-6.4: 0.39 0.21 0.06 0.03 0.15 0.24
-6.2: 0.57 0.31 0.10 0.03 0.23 0.34
-6.0: 0.52 0.28 0.09 0.03 0.27 0.25
-5.8: 0.39 0.21 0.07 0.02 0.19 0.20
-5.6: 0.26 0.13 0.04 0.02 0.12 0.14
-5.4: 0.28 0.15 0.03 0.03 0.09 0.19
-5.2: 0.31 0.16 0.04 0.02 0.14 0.17
-5.0: 0.40 0.23 0.02 0.06 0.14 0.25
-4.8: 0.52 0.28 0.03 0.08 0.27 0.25
-4.6: 0.22 0.12 0.02 0.02 0.08 0.14
-4.4: 0.22 0.12 0.01 0.03 0.09 0.13
-4.2: 0.52 0.29 0.01 0.08 0.26 0.26
-4.0: 0.51 0.29 0.01 0.08 0.26 0.25
-3.8: 0.67 0.37 0.01 0.09 0.34 0.34
-3.6: 0.58 0.33 0.01 0.07 0.29 0.29
-3.4: 0.62 0.35 0.01 0.07 0.31 0.31
-3.2: 0.57 0.33 0.01 0.06 0.29 0.29
-3.0: 0.54 0.32 0.01 0.05 0.27 0.27
-2.8: 0.62 0.37 0.01 0.05 0.31 0.31
-2.6: 0.66 0.41 0.01 0.05 0.33 0.32
-2.4: 0.80 0.51 0.01 0.05 0.40 0.40
-2.2: 0.76 0.49 0.01 0.04 0.38 0.38
-2.0: 0.70 0.46 0.01 0.04 0.35 0.35
-1.8: 0.73 0.49 0.01 0.04 0.37 0.36
-1.6: 0.74 0.51 0.01 0.03 0.38 0.37
-1.4: 0.78 0.55 0.01 0.03 0.39 0.39
-1.2: 0.79 0.57 0.01 0.02 0.39 0.39
-1.0: 0.88 0.64 0.01 0.02 0.45 0.44
-0.8: 1.02 0.75 0.01 0.02 0.53 0.50
-0.6: 1.06 0.78 0.01 0.01 0.53 0.53
-0.4: 0.94 0.70 0.01 0.01 0.49 0.44
-0.2: 0.55 0.41 0.01 0.01 0.37 0.18
0.0: 0.24 0.17 0.01 0.00 0.16 0.09
0.2: 0.01 0.01 0.00 0.00 0.01 0.00
2.6: 0.02 0.01 0.00 0.00 0.00 0.02
2.8: 0.23 0.17 0.00 0.00 0.00 0.23
3.0: 0.13 0.10 0.00 0.00 0.00 0.13
3.6: 0.08 0.01 0.00 0.05 0.05 0.04
3.8: 0.36 0.03 0.01 0.23 0.18 0.18
4.0: 0.35 0.04 0.01 0.22 0.18 0.18
4.2: 0.25 0.03 0.01 0.15 0.12 0.13
4.4: 0.19 0.03 0.01 0.10 0.10 0.09
4.6: 0.32 0.06 0.01 0.16 0.16 0.16
4.8: 0.37 0.07 0.02 0.17 0.18 0.18
5.0: 0.41 0.08 0.02 0.20 0.21 0.20
5.2: 0.42 0.08 0.02 0.22 0.22 0.21
5.4: 0.37 0.07 0.02 0.18 0.18 0.18
5.6: 0.44 0.09 0.04 0.19 0.22 0.21
5.8: 0.48 0.10 0.05 0.19 0.24 0.24
6.0: 0.49 0.10 0.06 0.18 0.25 0.25
6.2: 0.47 0.10 0.06 0.17 0.23 0.24
6.4: 0.42 0.09 0.05 0.15 0.21 0.21
6.6: 0.42 0.10 0.05 0.15 0.21 0.21
6.8: 0.37 0.09 0.04 0.13 0.18 0.19
7.0: 0.44 0.10 0.04 0.17 0.22 0.22
7.2: 0.26 0.06 0.02 0.10 0.12 0.13
7.4: 0.17 0.03 0.02 0.06 0.08 0.08
7.6: 0.20 0.04 0.02 0.07 0.10 0.10
7.8: 0.15 0.03 0.02 0.04 0.08 0.07
8.0: 0.36 0.08 0.06 0.08 0.18 0.18
8.2: 0.30 0.07 0.05 0.05 0.15 0.15
8.4: 0.34 0.08 0.06 0.06 0.17 0.17
8.6: 0.24 0.05 0.03 0.06 0.12 0.12
8.8: 0.25 0.05 0.02 0.07 0.12 0.12
9.0: 0.23 0.04 0.01 0.07 0.12 0.12
9.2: 0.22 0.04 0.01 0.07 0.11 0.11
9.4: 0.28 0.05 0.02 0.08 0.14 0.14
9.6: 0.28 0.05 0.01 0.09 0.14 0.14
9.8: 0.31 0.05 0.01 0.10 0.16 0.15
10.0: 0.32 0.06 0.01 0.09 0.17 0.15
10.2: 0.31 0.06 0.01 0.07 0.16 0.15
10.4: 0.30 0.06 0.01 0.07 0.14 0.15
10.6: 0.28 0.05 0.01 0.06 0.15 0.13
10.8: 0.30 0.06 0.01 0.06 0.16 0.15
11.0: 0.31 0.06 0.01 0.06 0.15 0.15
11.2: 0.39 0.08 0.01 0.08 0.20 0.19
11.4: 0.38 0.07 0.01 0.07 0.19 0.19
11.6: 0.41 0.08 0.01 0.08 0.21 0.20
11.8: 0.36 0.07 0.01 0.07 0.17 0.19
12.0: 0.36 0.07 0.01 0.06 0.18 0.18
12.2: 0.36 0.07 0.01 0.06 0.19 0.17
12.4: 0.36 0.07 0.01 0.05 0.20 0.16
12.6: 0.35 0.06 0.01 0.03 0.17 0.18
12.8: 0.39 0.06 0.01 0.02 0.19 0.19
13.0: 0.37 0.06 0.01 0.02 0.18 0.19
13.2: 0.34 0.05 0.01 0.01 0.17 0.17
13.4: 0.32 0.05 0.01 0.01 0.15 0.17
13.6: 0.30 0.04 0.01 0.01 0.13 0.16
13.8: 0.30 0.04 0.01 0.01 0.17 0.14
14.0: 0.33 0.05 0.01 0.01 0.15 0.18

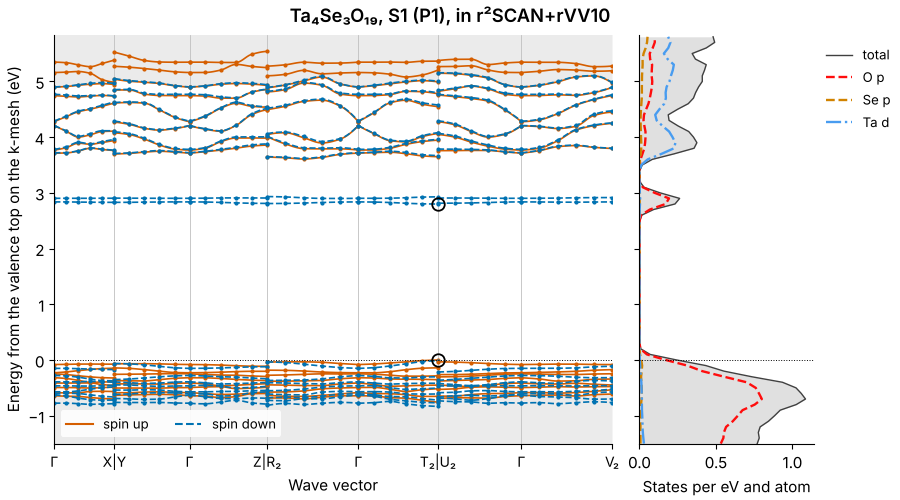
Bands and density of states of S1, in its cell of 26 atoms. The gap is 2.80 eV, between opposite spins. The valence top lies at T₂ with most weight on O p, and the conduction bottom at T₂ with most on O p. Dots are calculated levels and lines join them in order of energy; only 16 bands round the valence top were kept for each spin, and any others lie in the grey areas. Rings mark the band edges.

S10, an ordered state, has 52 atoms in the cell that was calculated.
Its relaxation, from the learned potential's structure, with the volume in Å³/atom, the pressure in GPa, the largest force in eV/Å and the energy in meV/atom above the last step's:
14.211 +1.94 0.760 +2.43
13.929 +2.92 0.768 +3.24
14.215 -0.17 0.130 +0.19
14.212 -0.09 0.098 +0.22
14.197 +0.06 0.038 0.00
Relaxed:
P1; a 7.451, b 9.947, c 9.972, α 92.8, β 90.1, γ 90.4
Ta 0.276 0.219 0.222
Ta 0.769 0.769 0.772
Ta 0.054 0.244 0.725
Ta 0.555 0.248 0.726
Ta 0.051 0.719 0.247
Ta 0.551 0.722 0.253
Ta 0.519 0.994 0.999
Ta 0.015 0.001 0.005
Se 0.151 0.460 0.462
Se 0.637 0.563 0.571
Se 0.312 0.512 0.025
Se 0.816 0.938 0.463
Se 0.309 0.021 0.517
Se 0.819 0.462 0.938
O 0.228 0.793 0.715
O 0.742 0.331 0.254
O 0.747 0.244 0.334
O 0.223 0.710 0.799
O 0.471 0.136 0.146
O 0.948 0.867 0.864
O 0.263 0.092 0.370
O 0.795 0.625 0.902
O 0.273 0.357 0.082
O 0.783 0.891 0.623
O 0.128 0.594 0.091
O 0.626 0.869 0.391
O 0.130 0.080 0.609
O 0.303 0.301 0.728
O 0.799 0.679 0.217
O 0.299 0.722 0.308
O 0.629 0.398 0.861
O 0.489 0.118 0.571
O 0.987 0.418 0.828
O 0.803 0.214 0.681
O 0.487 0.562 0.128
O 0.983 0.828 0.417
O 0.262 0.559 0.562
O 0.599 0.590 0.413
O 0.596 0.403 0.583
O 0.029 0.344 0.534
O 0.584 0.856 0.859
O 0.071 0.146 0.152
O 0.048 0.868 0.144
O 0.521 0.848 0.127
O 0.039 0.147 0.877
O 0.535 0.128 0.859
O 0.535 0.666 0.682
O 0.018 0.534 0.355
O 0.771 0.032 0.044
O 0.272 0.973 0.971
O 0.845 0.611 0.620
O 0.296 0.370 0.360
Ta has 5 or 6 O at 1.81–2.21 Å, not counting any longer bonds; Se has 3 or 4 O at 1.59–1.72 Å; O–O contacts of 1.20–1.21 Å.
By those neighbours, the Ta polyhedra share corners with one another and form chains; no two Se share an anion. All the bonds between cations and anions together form isolated groups and a three-dimensional network.

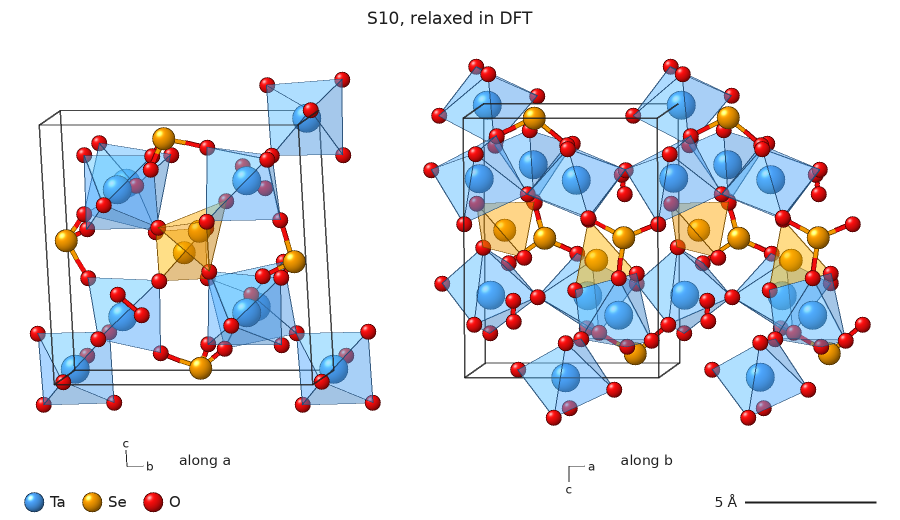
S10, relaxed in DFT, seen along a (left) and along b (right), with its conventional cell outlined. Polyhedra are drawn round Ta and Se where four to nine neighbours enclose it.

Volume 14.20 Å³/atom. Energy +19.1 meV/atom above DFT's lowest, where the learned potential had +15.2 above its own lowest of these.
On the final k-mesh, 3×3×3, the largest force is 0.070 eV/Å.
The gap is 2.99 eV, and the smallest direct one 3.18 eV.
The valence top lies at k = (0.333, 0.000, 0.000) in the calculated cell's axes in the up spin, and is 98% O p. Its inverse masses along x, y and z are 0.02, 0.04 and 0.04 per electron mass.
The conduction bottom lies at k = (0.333, 0.333, 0.000) in the calculated cell's axes in the down spin, and is 95% O p. Its inverse masses along x, y and z are 0.04, 0.02 and 0.03 per electron mass.
The net moment's size is 4.00 μB for the 52 atoms, with O 0.00 to 0.87 in the atoms' spheres.
The relaxation and the bands in r²SCAN+rVV10 took 18259 s on 16 CPU cores (Intel(R) Xeon(R) Processor).
The density of states per eV and atom, smeared by 0.1 eV, against the energy in eV from the valence top. An orbital's share counts only what lies in the atoms' spheres. Energies with no states are left out. Columns: total, O p, Se p, Ta d, up, down.
-7.6: 0.07 0.04 0.01 0.01 0.04 0.03
-7.4: 0.46 0.26 0.07 0.03 0.29 0.18
-7.2: 0.57 0.36 0.06 0.02 0.41 0.16
-7.0: 0.55 0.33 0.08 0.03 0.35 0.20
-6.8: 0.31 0.16 0.06 0.02 0.15 0.16
-6.6: 0.39 0.20 0.08 0.02 0.21 0.17
-6.4: 0.38 0.19 0.08 0.01 0.20 0.18
-6.2: 0.40 0.22 0.08 0.01 0.17 0.23
-6.0: 0.18 0.11 0.02 0.00 0.03 0.15
-5.8: 0.31 0.15 0.05 0.02 0.16 0.15
-5.6: 0.45 0.23 0.05 0.07 0.23 0.23
-5.4: 0.38 0.19 0.04 0.05 0.19 0.19
-5.2: 0.46 0.24 0.04 0.08 0.22 0.23
-5.0: 0.40 0.23 0.02 0.06 0.17 0.23
-4.8: 0.43 0.27 0.01 0.05 0.12 0.31
-4.6: 0.38 0.23 0.00 0.05 0.15 0.24
-4.4: 0.51 0.28 0.00 0.07 0.27 0.24
-4.2: 0.54 0.30 0.01 0.07 0.28 0.26
-4.0: 0.56 0.32 0.01 0.07 0.27 0.29
-3.8: 0.68 0.39 0.01 0.08 0.33 0.35
-3.6: 0.67 0.39 0.01 0.07 0.33 0.34
-3.4: 0.63 0.37 0.01 0.06 0.31 0.32
-3.2: 0.56 0.34 0.01 0.04 0.28 0.28
-3.0: 0.63 0.39 0.01 0.04 0.32 0.31
-2.8: 0.71 0.45 0.01 0.05 0.35 0.35
-2.6: 0.81 0.52 0.01 0.05 0.41 0.40
-2.4: 0.82 0.54 0.01 0.04 0.41 0.41
-2.2: 0.85 0.58 0.01 0.04 0.42 0.43
-2.0: 0.74 0.51 0.01 0.03 0.37 0.37
-1.8: 0.74 0.51 0.01 0.03 0.37 0.36
-1.6: 0.90 0.63 0.01 0.02 0.45 0.45
-1.4: 1.05 0.76 0.01 0.02 0.53 0.53
-1.2: 0.97 0.71 0.01 0.02 0.49 0.49
-1.0: 0.83 0.61 0.01 0.01 0.42 0.42
-0.8: 0.64 0.48 0.00 0.01 0.31 0.33
-0.6: 0.23 0.18 0.00 0.00 0.11 0.12
-0.4: 0.16 0.13 0.00 0.00 0.12 0.04
-0.2: 0.30 0.24 0.00 0.00 0.24 0.06
0.0: 0.11 0.09 0.00 0.00 0.11 0.00
0.2: 0.01 0.01 0.00 0.00 0.01 0.00
2.8: 0.02 0.01 0.00 0.00 0.00 0.02
3.0: 0.21 0.15 0.00 0.00 0.00 0.21
3.2: 0.17 0.11 0.00 0.02 0.02 0.16
3.4: 0.24 0.03 0.01 0.15 0.12 0.12
3.6: 0.27 0.03 0.01 0.17 0.13 0.14
3.8: 0.33 0.05 0.01 0.18 0.17 0.16
4.0: 0.43 0.07 0.03 0.21 0.21 0.21
4.2: 0.48 0.08 0.04 0.21 0.24 0.24
4.4: 0.50 0.09 0.04 0.22 0.25 0.25
4.6: 0.48 0.09 0.03 0.22 0.24 0.24
4.8: 0.37 0.07 0.03 0.17 0.18 0.18
5.0: 0.44 0.09 0.04 0.17 0.22 0.22
5.2: 0.52 0.10 0.05 0.21 0.26 0.26
5.4: 0.36 0.08 0.05 0.13 0.18 0.18
5.6: 0.41 0.09 0.04 0.15 0.21 0.20
5.8: 0.48 0.10 0.05 0.18 0.24 0.24
6.0: 0.36 0.08 0.03 0.15 0.18 0.18
6.2: 0.36 0.08 0.03 0.16 0.18 0.18
6.4: 0.37 0.09 0.03 0.15 0.19 0.18
6.6: 0.42 0.10 0.04 0.14 0.21 0.21
6.8: 0.35 0.08 0.04 0.11 0.17 0.18
7.0: 0.24 0.06 0.03 0.06 0.12 0.12
7.2: 0.24 0.07 0.04 0.05 0.12 0.12
7.4: 0.24 0.06 0.03 0.05 0.12 0.12
7.6: 0.17 0.04 0.03 0.02 0.09 0.09
7.8: 0.14 0.03 0.02 0.03 0.07 0.07
8.0: 0.23 0.04 0.03 0.05 0.12 0.11
8.2: 0.29 0.07 0.04 0.05 0.15 0.15
8.4: 0.14 0.03 0.02 0.03 0.07 0.07
8.6: 0.23 0.04 0.02 0.07 0.12 0.11
8.8: 0.28 0.05 0.02 0.09 0.14 0.14
9.0: 0.30 0.05 0.02 0.09 0.15 0.14
9.2: 0.29 0.05 0.01 0.09 0.15 0.14
9.4: 0.27 0.05 0.01 0.07 0.14 0.14
9.6: 0.26 0.05 0.01 0.07 0.13 0.13

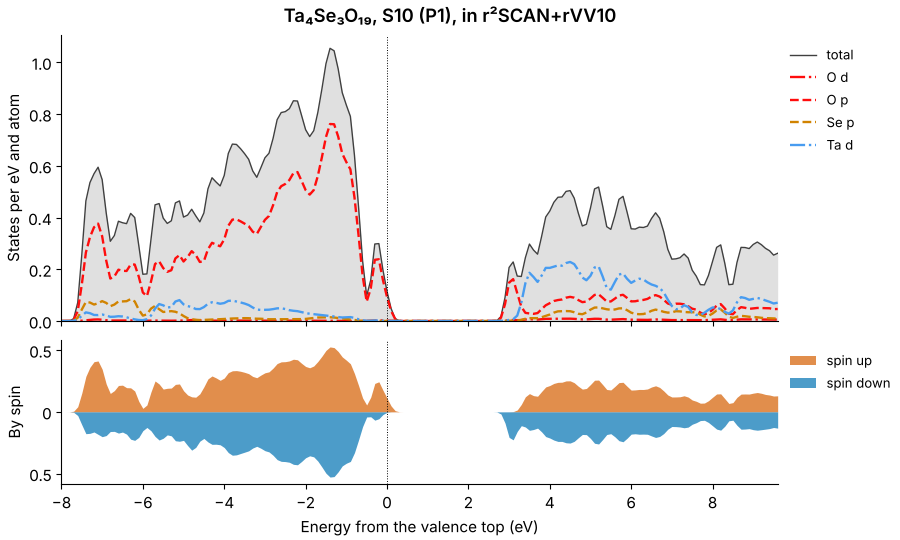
Density of states of S10, smeared by 0.1 eV. The gap on the k-mesh is 2.99 eV. The valence top has most weight on O p, and the conduction bottom on O p. No bands along a path were calculated for this cell of 52 atoms.

S11, an ordered state, has 52 atoms in the cell that was calculated.
Its relaxation, from the learned potential's structure, with the volume in Å³/atom, the pressure in GPa, the largest force in eV/Å and the energy in meV/atom above the last step's:
13.740 +2.01 0.758 +2.42
14.017 +0.48 0.731 +3.63
13.779 -0.01 0.134 +0.24
13.783 -0.12 0.129 +0.33
13.797 -0.04 0.057 +0.08
13.800 -0.10 0.060 +0.12
13.788 -0.04 0.032 0.00
Relaxed:
P1; a 7.766, b 9.628, c 9.638, α 95.7, β 90.3, γ 90.5
Ta 0.281 0.213 0.204
Ta 0.770 0.774 0.776
Ta 0.034 0.247 0.718
Ta 0.532 0.251 0.724
Ta 0.034 0.722 0.246
Ta 0.531 0.729 0.250
Ta 0.530 0.022 0.016
Ta 0.010 0.024 0.022
Se 0.128 0.465 0.460
Se 0.610 0.567 0.563
Se 0.375 0.493 0.991
Se 0.884 0.965 0.487
Se 0.374 0.997 0.486
Se 0.886 0.488 0.966
O 0.255 0.844 0.746
O 0.752 0.333 0.307
O 0.757 0.221 0.354
O 0.257 0.760 0.831
O 0.515 0.183 0.154
O 0.949 0.867 0.873
O 0.298 0.075 0.347
O 0.780 0.611 0.885
O 0.280 0.364 0.074
O 0.785 0.895 0.621
O 0.024 0.593 0.068
O 0.516 0.878 0.411
O 0.025 0.076 0.580
O 0.516 0.404 0.881
O 0.776 0.725 0.254
O 0.275 0.698 0.264
O 0.777 0.256 0.723
O 0.276 0.268 0.693
O 0.033 0.432 0.841
O 0.528 0.115 0.551
O 0.528 0.558 0.110
O 0.030 0.838 0.435
O 0.231 0.574 0.566
O 0.555 0.584 0.403
O 0.559 0.406 0.582
O 0.002 0.355 0.536
O 0.599 0.868 0.871
O 0.043 0.181 0.168
O 0.040 0.879 0.149
O 0.507 0.863 0.127
O 0.041 0.141 0.868
O 0.504 0.119 0.849
O 0.525 0.682 0.681
O 0.004 0.535 0.346
O 0.773 0.049 0.047
O 0.274 0.045 0.044
O 0.816 0.610 0.602
O 0.268 0.362 0.363
Ta has 6 O at 1.81–2.24 Å; Se has 3 or 4 O at 1.60–1.72 Å; O–O contacts of 1.20–1.21 Å.
By those neighbours, the Ta polyhedra share corners and edges with one another and form chains; no two Se share an anion. All the bonds between cations and anions together form isolated groups and a three-dimensional network.

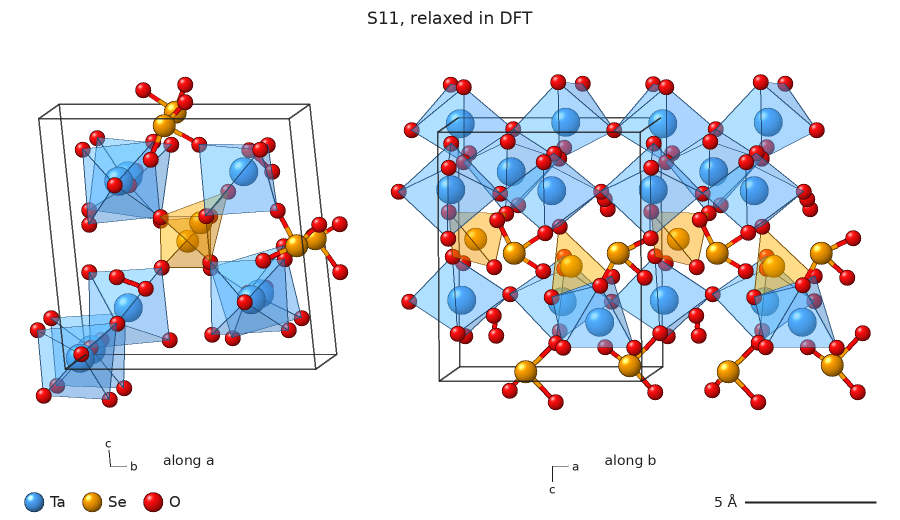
S11, relaxed in DFT, seen along a (left) and along b (right), with its conventional cell outlined. Polyhedra are drawn round Ta and Se where four to nine neighbours enclose it.

Volume 13.79 Å³/atom. Energy +18.9 meV/atom above DFT's lowest, where the learned potential had +15.9 above its own lowest of these.
On the final k-mesh, 3×3×3, the largest force is 0.060 eV/Å.
The gap is 2.76 eV, and the smallest direct one 3.04 eV.
The valence top lies at k = (0.333, 0.333, 0.333) in the calculated cell's axes in the up spin, and is 98% O p. Its inverse masses along x, y and z are 0.02, 0.03 and 0.04 per electron mass.
The conduction bottom lies at k = (0.000, 0.000, 0.000) in the calculated cell's axes in the down spin, and is 89% O p and 6% Ta d. Its inverse masses along x, y and z are 0.21, 0.08 and 0.09 per electron mass.
The net moment's size is 4.00 μB for the 52 atoms, with O 0.00 to 0.87 in the atoms' spheres.
The relaxation and the bands in r²SCAN+rVV10 took 10112 s on 16 CPU cores (AMD EPYC).
The density of states per eV and atom, smeared by 0.1 eV, against the energy in eV from the valence top. An orbital's share counts only what lies in the atoms' spheres. Energies with no states are left out. Columns: total, O p, Se p, Ta d, up, down.
-8.0: 0.01 0.00 0.00 0.00 0.00 0.00
-7.8: 0.13 0.07 0.02 0.01 0.08 0.06
-7.6: 0.35 0.21 0.05 0.02 0.23 0.12
-7.4: 0.37 0.23 0.05 0.02 0.25 0.12
-7.2: 0.50 0.30 0.07 0.02 0.31 0.19
-7.0: 0.51 0.30 0.07 0.02 0.32 0.19
-6.8: 0.43 0.23 0.08 0.02 0.21 0.22
-6.6: 0.40 0.20 0.08 0.02 0.21 0.18
-6.4: 0.31 0.17 0.05 0.01 0.13 0.18
-6.2: 0.26 0.14 0.04 0.01 0.08 0.17
-6.0: 0.46 0.23 0.06 0.05 0.23 0.22
-5.8: 0.50 0.23 0.08 0.03 0.27 0.23
-5.6: 0.37 0.20 0.04 0.04 0.15 0.22
-5.4: 0.44 0.25 0.01 0.08 0.20 0.24
-5.2: 0.43 0.25 0.01 0.08 0.18 0.25
-5.0: 0.37 0.22 0.01 0.06 0.15 0.22
-4.8: 0.33 0.19 0.00 0.04 0.14 0.19
-4.6: 0.38 0.22 0.00 0.05 0.15 0.22
-4.4: 0.44 0.25 0.00 0.06 0.21 0.24
-4.2: 0.72 0.40 0.01 0.09 0.36 0.35
-4.0: 0.73 0.42 0.01 0.08 0.35 0.37
-3.8: 0.67 0.39 0.01 0.07 0.33 0.34
-3.6: 0.68 0.40 0.01 0.07 0.34 0.34
-3.4: 0.63 0.38 0.01 0.06 0.31 0.32
-3.2: 0.64 0.40 0.01 0.05 0.32 0.32
-3.0: 0.69 0.44 0.01 0.04 0.34 0.34
-2.8: 0.69 0.45 0.01 0.04 0.35 0.35
-2.6: 0.74 0.49 0.01 0.03 0.37 0.37
-2.4: 0.76 0.51 0.01 0.03 0.38 0.38
-2.2: 0.72 0.50 0.01 0.03 0.36 0.36
-2.0: 0.70 0.49 0.01 0.02 0.35 0.35
-1.8: 0.88 0.62 0.01 0.03 0.44 0.44
-1.6: 1.03 0.74 0.01 0.02 0.52 0.51
-1.4: 1.05 0.77 0.01 0.02 0.52 0.52
-1.2: 0.99 0.73 0.01 0.02 0.49 0.50
-1.0: 0.70 0.52 0.01 0.01 0.34 0.36
-0.8: 0.25 0.19 0.00 0.00 0.12 0.13
-0.6: 0.15 0.12 0.00 0.00 0.09 0.06
-0.4: 0.14 0.11 0.00 0.00 0.14 0.00
-0.2: 0.06 0.05 0.00 0.00 0.06 0.00
0.0: 0.14 0.11 0.00 0.00 0.14 0.00
0.2: 0.01 0.01 0.00 0.00 0.01 0.00
2.6: 0.02 0.02 0.00 0.00 0.00 0.02
2.8: 0.16 0.11 0.00 0.01 0.00 0.15
3.0: 0.16 0.05 0.01 0.07 0.05 0.10
3.2: 0.38 0.12 0.01 0.16 0.13 0.25
3.4: 0.32 0.05 0.01 0.17 0.15 0.17
3.6: 0.36 0.05 0.02 0.19 0.18 0.18
3.8: 0.37 0.06 0.02 0.19 0.18 0.18
4.0: 0.37 0.06 0.02 0.18 0.19 0.19
4.2: 0.44 0.09 0.03 0.19 0.22 0.22
4.4: 0.41 0.08 0.03 0.19 0.20 0.20
4.6: 0.51 0.09 0.04 0.24 0.25 0.25
4.8: 0.47 0.09 0.04 0.20 0.23 0.23
5.0: 0.43 0.09 0.05 0.17 0.22 0.22
5.2: 0.49 0.10 0.05 0.20 0.24 0.24
5.4: 0.52 0.11 0.05 0.20 0.26 0.26
5.6: 0.46 0.10 0.05 0.17 0.23 0.23
5.8: 0.46 0.10 0.04 0.19 0.23 0.23
6.0: 0.35 0.08 0.04 0.14 0.18 0.18
6.2: 0.28 0.07 0.03 0.10 0.14 0.14
6.4: 0.23 0.06 0.02 0.08 0.11 0.11
6.6: 0.20 0.05 0.03 0.06 0.10 0.10
6.8: 0.23 0.05 0.03 0.07 0.11 0.11
7.0: 0.25 0.06 0.04 0.06 0.13 0.12
7.2: 0.17 0.04 0.03 0.03 0.08 0.09
7.4: 0.18 0.05 0.04 0.02 0.09 0.09
7.6: 0.14 0.03 0.02 0.02 0.07 0.07
7.8: 0.28 0.06 0.04 0.05 0.15 0.14
8.0: 0.29 0.06 0.04 0.06 0.14 0.15
8.2: 0.25 0.04 0.02 0.08 0.12 0.12
8.4: 0.26 0.05 0.02 0.09 0.13 0.13
8.6: 0.31 0.05 0.02 0.10 0.16 0.15
8.8: 0.25 0.04 0.01 0.08 0.12 0.13
9.0: 0.28 0.05 0.01 0.09 0.15 0.14
9.2: 0.27 0.05 0.01 0.08 0.13 0.13
9.4: 0.30 0.05 0.01 0.08 0.16 0.14

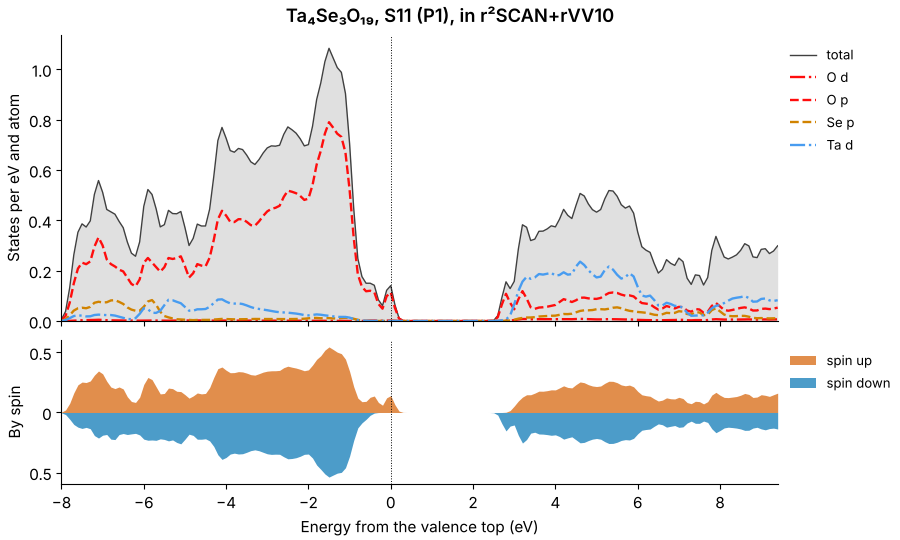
Density of states of S11, smeared by 0.1 eV. The gap on the k-mesh is 2.76 eV. The valence top has most weight on O p, and the conduction bottom on O p. No bands along a path were calculated for this cell of 52 atoms.

S19, an ordered state, has 52 atoms in the cell that was calculated.
Its relaxation, from the learned potential's structure, with the volume in Å³/atom, the pressure in GPa, the largest force in eV/Å and the energy in meV/atom above the last step's:
13.903 +1.98 0.718 +2.44
14.183 +0.64 0.691 +3.82
13.925 -0.03 0.170 +0.23
13.948 -0.23 0.175 +0.38
13.950 -0.01 0.061 +0.05
13.950 -0.09 0.151 +0.09
13.942 -0.09 0.084 +0.09
13.937 -0.06 0.060 +0.01
13.943 -0.07 0.037 0.00
Relaxed:
P1; a 7.679, b 9.736, c 9.746, α 95.7, β 90.4, γ 90.3
Ta 0.717 0.776 0.775
Ta 0.231 0.235 0.237
Ta 0.969 0.280 0.756
Ta 0.471 0.272 0.748
Ta 0.970 0.755 0.279
Ta 0.471 0.746 0.271
Ta 0.486 0.998 0.998
Ta 0.992 0.993 0.994
Se 0.880 0.533 0.534
Se 0.390 0.442 0.441
Se 0.622 0.999 0.505
Se 0.114 0.515 0.039
Se 0.622 0.506 0.999
Se 0.113 0.038 0.516
O 0.754 0.270 0.182
O 0.242 0.766 0.669
O 0.245 0.675 0.745
O 0.753 0.187 0.266
O 0.512 0.853 0.844
O 0.051 0.136 0.144
O 0.701 0.639 0.916
O 0.214 0.125 0.397
O 0.709 0.907 0.628
O 0.210 0.386 0.118
O 0.985 0.929 0.410
O 0.491 0.588 0.122
O 0.983 0.417 0.926
O 0.492 0.115 0.597
O 0.222 0.729 0.278
O 0.724 0.739 0.307
O 0.221 0.272 0.734
O 0.723 0.310 0.736
O 0.956 0.155 0.573
O 0.459 0.443 0.887
O 0.460 0.889 0.439
O 0.958 0.569 0.158
O 0.782 0.425 0.426
O 0.451 0.600 0.424
O 0.443 0.420 0.600
O 0.002 0.465 0.650
O 0.404 0.139 0.145
O 0.926 0.842 0.840
O 0.970 0.853 0.128
O 0.477 0.871 0.144
O 0.961 0.132 0.861
O 0.486 0.152 0.881
O 0.473 0.326 0.327
O 0.996 0.653 0.470
O 0.227 0.964 0.959
O 0.728 0.011 0.017
O 0.181 0.406 0.399
O 0.724 0.623 0.631
Ta has 5 or 6 O at 1.82–2.21 Å, not counting any longer bonds; Se has 3 or 4 O at 1.59–1.72 Å; O–O contacts of 1.20–1.21 Å.
By those neighbours, the Ta polyhedra share corners with one another and form chains; no two Se share an anion. All the bonds between cations and anions together form isolated groups and a three-dimensional network.

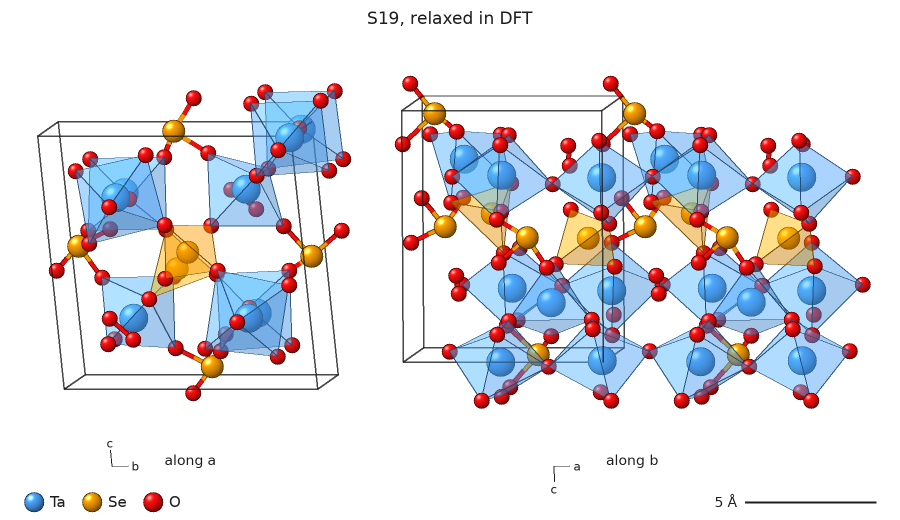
S19, relaxed in DFT, seen along a (left) and along b (right), with its conventional cell outlined. Polyhedra are drawn round Ta and Se where four to nine neighbours enclose it.

Volume 13.94 Å³/atom. Energy +23.0 meV/atom above DFT's lowest, where the learned potential had +19.4 above its own lowest of these.
On the final k-mesh, 3×3×3, the largest force is 0.058 eV/Å.
The gap is 2.95 eV, and the smallest direct one 2.99 eV.
The valence top lies at k = (0.333, 0.000, 0.000) in the calculated cell's axes in the up spin, and is 98% O p. Its inverse masses along x, y and z are 0.01, 0.03 and 0.03 per electron mass.
The conduction bottom lies at k = (0.000, 0.333, 0.333) in the calculated cell's axes in the down spin, and is 58% Ta d, 28% O p and 8% Se p. Its inverse masses along x, y and z are 0.48, 0.24 and 0.22 per electron mass.
The net moment's size is 4.00 μB for the 52 atoms, with O 0.00 to 0.87 in the atoms' spheres.
The relaxation and the bands in r²SCAN+rVV10 took 6774 s on 16 CPU cores (AMD EPYC).
The density of states per eV and atom, smeared by 0.1 eV, against the energy in eV from the valence top. An orbital's share counts only what lies in the atoms' spheres. Energies with no states are left out. Columns: total, O p, Se p, Ta d, up, down.
-7.8: 0.09 0.05 0.02 0.01 0.05 0.04
-7.6: 0.30 0.16 0.05 0.02 0.16 0.13
-7.4: 0.33 0.20 0.05 0.02 0.22 0.11
-7.2: 0.56 0.36 0.06 0.02 0.41 0.15
-7.0: 0.52 0.30 0.08 0.02 0.31 0.21
-6.8: 0.44 0.23 0.08 0.02 0.22 0.22
-6.6: 0.41 0.21 0.08 0.02 0.23 0.17
-6.4: 0.29 0.15 0.05 0.01 0.13 0.16
-6.2: 0.31 0.17 0.05 0.01 0.09 0.22
-6.0: 0.37 0.20 0.04 0.04 0.18 0.19
-5.8: 0.47 0.22 0.08 0.03 0.26 0.21
-5.6: 0.47 0.24 0.05 0.06 0.22 0.25
-5.4: 0.43 0.24 0.02 0.09 0.20 0.23
-5.2: 0.40 0.23 0.01 0.08 0.20 0.20
-5.0: 0.23 0.14 0.00 0.02 0.05 0.18
-4.8: 0.34 0.21 0.00 0.03 0.10 0.24
-4.6: 0.44 0.25 0.00 0.06 0.20 0.24
-4.4: 0.47 0.26 0.01 0.06 0.25 0.22
-4.2: 0.64 0.36 0.01 0.08 0.31 0.33
-4.0: 0.73 0.42 0.01 0.09 0.36 0.37
-3.8: 0.73 0.43 0.01 0.08 0.36 0.37
-3.6: 0.68 0.40 0.01 0.07 0.33 0.35
-3.4: 0.66 0.40 0.01 0.06 0.33 0.33
-3.2: 0.65 0.40 0.01 0.05 0.32 0.32
-3.0: 0.72 0.45 0.01 0.05 0.36 0.35
-2.8: 0.77 0.50 0.01 0.04 0.39 0.39
-2.6: 0.74 0.49 0.01 0.03 0.37 0.37
-2.4: 0.71 0.48 0.01 0.03 0.35 0.36
-2.2: 0.77 0.53 0.01 0.03 0.38 0.39
-2.0: 0.74 0.52 0.01 0.02 0.37 0.37
-1.8: 0.83 0.59 0.01 0.02 0.42 0.41
-1.6: 0.91 0.66 0.01 0.02 0.46 0.45
-1.4: 1.03 0.76 0.01 0.02 0.52 0.51
-1.2: 0.89 0.66 0.01 0.01 0.44 0.45
-1.0: 0.70 0.51 0.01 0.01 0.35 0.35
-0.8: 0.40 0.29 0.01 0.01 0.19 0.21
-0.6: 0.06 0.05 0.00 0.00 0.03 0.03
-0.4: 0.19 0.15 0.00 0.00 0.12 0.06
-0.2: 0.21 0.17 0.00 0.00 0.19 0.02
0.0: 0.14 0.11 0.00 0.00 0.14 0.00
0.2: 0.01 0.01 0.00 0.00 0.01 0.00
2.8: 0.03 0.02 0.00 0.01 0.00 0.03
3.0: 0.31 0.15 0.01 0.07 0.05 0.26
3.2: 0.41 0.12 0.01 0.17 0.14 0.27
3.4: 0.24 0.04 0.01 0.13 0.11 0.13
3.6: 0.30 0.04 0.02 0.16 0.15 0.15
3.8: 0.38 0.06 0.02 0.19 0.19 0.19
4.0: 0.41 0.07 0.03 0.19 0.20 0.21
4.2: 0.41 0.08 0.03 0.18 0.20 0.20
4.4: 0.38 0.07 0.03 0.16 0.19 0.19
4.6: 0.46 0.08 0.04 0.21 0.23 0.23
4.8: 0.41 0.08 0.04 0.17 0.20 0.20
5.0: 0.47 0.09 0.05 0.20 0.24 0.24
5.2: 0.42 0.09 0.05 0.16 0.21 0.21
5.4: 0.46 0.10 0.06 0.18 0.23 0.23
5.6: 0.55 0.12 0.05 0.23 0.28 0.28
5.8: 0.47 0.10 0.05 0.19 0.24 0.24
6.0: 0.41 0.09 0.04 0.16 0.20 0.20
6.2: 0.32 0.08 0.03 0.12 0.16 0.16
6.4: 0.37 0.09 0.03 0.14 0.19 0.19
6.6: 0.27 0.07 0.03 0.10 0.13 0.14
6.8: 0.24 0.06 0.03 0.06 0.12 0.12
7.0: 0.22 0.06 0.03 0.06 0.11 0.11
7.2: 0.14 0.03 0.02 0.03 0.07 0.07
7.4: 0.24 0.06 0.03 0.04 0.12 0.12
7.6: 0.24 0.06 0.04 0.04 0.12 0.12
7.8: 0.24 0.04 0.03 0.06 0.12 0.12
8.0: 0.29 0.06 0.05 0.05 0.14 0.14
8.2: 0.19 0.04 0.03 0.04 0.09 0.10
8.4: 0.24 0.05 0.02 0.08 0.12 0.12
8.6: 0.28 0.05 0.02 0.09 0.14 0.13
8.8: 0.30 0.05 0.02 0.10 0.15 0.15
9.0: 0.28 0.05 0.01 0.09 0.14 0.14
9.2: 0.27 0.05 0.01 0.08 0.14 0.13
9.4: 0.28 0.05 0.01 0.08 0.14 0.14

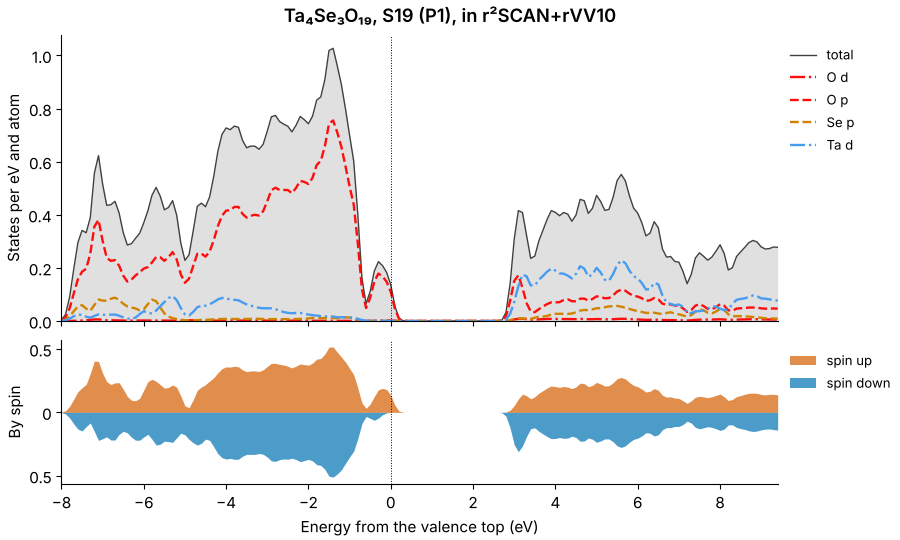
Density of states of S19, smeared by 0.1 eV. The gap on the k-mesh is 2.95 eV. The valence top has most weight on O p, and the conduction bottom on Ta d. No bands along a path were calculated for this cell of 52 atoms.

S2, an ordered state, has 52 atoms in the cell that was calculated.
Its relaxation, from the learned potential's structure, with the volume in Å³/atom, the pressure in GPa, the largest force in eV/Å and the energy in meV/atom above the last step's:
13.703 +2.02 0.746 +1.93
13.978 +0.50 0.739 +2.99
13.745 -0.13 0.103 +0.19
13.731 -0.43 0.265 +0.84
13.742 0.00 0.049 +0.02
13.732 +0.06 0.065 +0.07
13.739 -0.01 0.023 0.00
Relaxed:
P1; a 7.154, b 9.709, c 10.750, α 77.1, β 83.6, γ 79.9
Ta 0.178 0.413 0.727
Ta 0.013 0.103 0.981
Ta 0.733 0.674 0.750
Ta 0.397 0.795 0.010
Ta 0.671 0.905 0.226
Ta 0.532 0.591 0.480
Ta 0.223 0.166 0.259
Ta 0.910 0.276 0.530
Se 0.079 0.583 0.973
Se 0.302 0.510 0.234
Se 0.631 0.318 0.835
Se 0.614 0.180 0.367
Se 0.020 0.930 0.730
Se 0.128 0.817 0.335
O 0.722 0.220 0.967
O 0.387 0.480 0.615
O 0.252 0.799 0.201
O 0.433 0.586 0.100
O 0.067 0.271 0.854
O 0.320 0.349 0.186
O 0.574 0.747 0.340
O 0.138 0.745 0.973
O 0.517 0.762 0.856
O 0.763 0.466 0.478
O 0.622 0.488 0.840
O 0.785 0.426 0.159
O 0.217 0.544 0.843
O 0.415 0.282 0.836
O 0.860 0.642 0.918
O 0.820 0.522 0.203
O 0.603 0.836 0.082
O 0.087 0.185 0.113
O 0.953 0.553 0.696
O 0.228 0.705 0.457
O 0.875 0.985 0.117
O 0.759 0.279 0.709
O 0.014 0.071 0.606
O 0.457 0.476 0.348
O 0.834 0.854 0.694
O 0.915 0.009 0.850
O 0.674 0.192 0.511
O 0.015 0.257 0.365
O 0.251 0.984 0.966
O 0.116 0.982 0.356
O 0.412 0.060 0.702
O 0.703 0.004 0.368
O 0.918 0.772 0.329
O 0.379 0.166 0.407
O 0.440 0.975 0.633
O 0.115 0.333 0.590
O 0.601 0.687 0.603
O 0.448 0.048 0.203
Ta has 6 O at 1.85–2.27 Å; Se has 3 or 4 O at 1.63–1.74 Å; O–O contacts of 1.21 Å.
By those neighbours, the Ta polyhedra share corners with one another and form a three-dimensional network; no two Se share an anion. All the bonds between cations and anions together form isolated groups and a three-dimensional network.

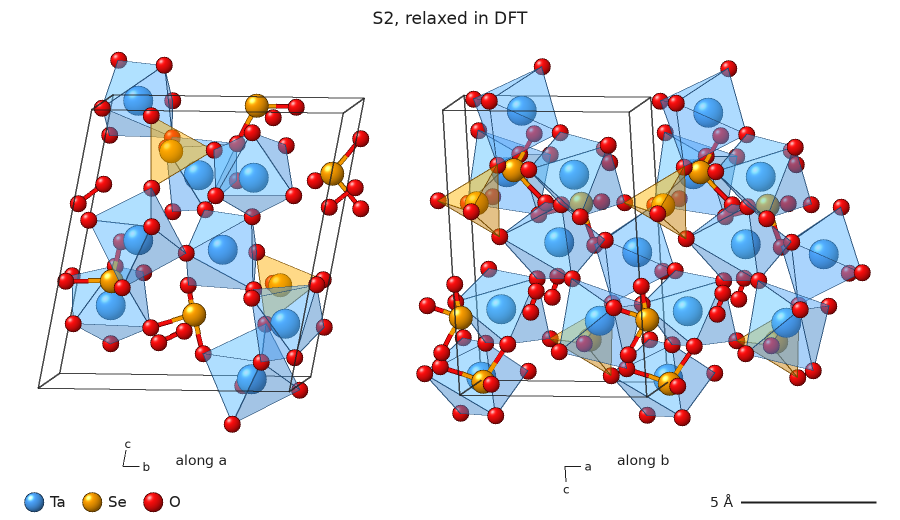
S2, relaxed in DFT, seen along a (left) and along b (right), with its conventional cell outlined. Polyhedra are drawn round Ta and Se where four to nine neighbours enclose it.

Volume 13.74 Å³/atom. Energy +6.3 meV/atom above DFT's lowest, where the learned potential had +6.4 above its own lowest of these.
On the final k-mesh, 4×3×3, the largest force is 0.019 eV/Å.
The gap is 2.55 eV, and the smallest direct one 2.96 eV.
The valence top lies at k = (0.000, 0.000, 0.000) in the calculated cell's axes in the up spin, and is 96% O p. Its inverse masses along x, y and z are 0.03, 0.04 and 0.01 per electron mass.
The conduction bottom lies at k = (0.250, 0.000, 0.000) in the calculated cell's axes in the down spin, and is 94% O p. Its inverse masses along x, y and z are 0.01, 0.03 and 0.02 per electron mass.
The net moment's size is 4.00 μB for the 52 atoms, with O 0.00 to 0.87 in the atoms' spheres.
The relaxation and the bands in r²SCAN+rVV10 took 15168 s on 16 CPU cores (AMD EPYC).
The density of states per eV and atom, smeared by 0.1 eV, against the energy in eV from the valence top. An orbital's share counts only what lies in the atoms' spheres. Energies with no states are left out. Columns: total, O p, Se p, Ta d, up, down.
-7.8: 0.07 0.05 0.00 0.00 0.07 0.01
-7.6: 0.36 0.21 0.05 0.02 0.23 0.13
-7.4: 0.29 0.18 0.04 0.01 0.21 0.09
-7.2: 0.38 0.23 0.05 0.01 0.25 0.13
-7.0: 0.23 0.14 0.02 0.01 0.17 0.06
-6.8: 0.40 0.22 0.07 0.03 0.20 0.20
-6.6: 0.51 0.26 0.10 0.03 0.24 0.27
-6.4: 0.46 0.24 0.08 0.03 0.20 0.26
-6.2: 0.46 0.23 0.08 0.03 0.22 0.23
-6.0: 0.41 0.22 0.06 0.03 0.18 0.23
-5.8: 0.30 0.16 0.03 0.04 0.11 0.19
-5.6: 0.30 0.15 0.04 0.03 0.16 0.15
-5.4: 0.41 0.22 0.03 0.06 0.19 0.22
-5.2: 0.32 0.18 0.02 0.04 0.15 0.17
-5.0: 0.22 0.13 0.01 0.03 0.07 0.15
-4.8: 0.45 0.26 0.01 0.06 0.19 0.26
-4.6: 0.55 0.32 0.01 0.07 0.24 0.31
-4.4: 0.59 0.33 0.01 0.07 0.28 0.30
-4.2: 0.66 0.37 0.01 0.08 0.32 0.34
-4.0: 0.61 0.34 0.01 0.07 0.30 0.30
-3.8: 0.61 0.35 0.01 0.07 0.30 0.31
-3.6: 0.59 0.35 0.01 0.06 0.30 0.30
-3.4: 0.61 0.36 0.01 0.06 0.30 0.30
-3.2: 0.61 0.37 0.01 0.05 0.30 0.31
-3.0: 0.70 0.43 0.01 0.05 0.35 0.35
-2.8: 0.79 0.50 0.01 0.05 0.39 0.39
-2.6: 0.71 0.46 0.01 0.04 0.36 0.36
-2.4: 0.71 0.47 0.01 0.04 0.36 0.36
-2.2: 0.77 0.52 0.01 0.03 0.38 0.38
-2.0: 0.78 0.54 0.01 0.03 0.39 0.39
-1.8: 0.77 0.55 0.01 0.02 0.39 0.38
-1.6: 0.89 0.64 0.01 0.02 0.44 0.44
-1.4: 0.88 0.65 0.01 0.02 0.45 0.44
-1.2: 0.97 0.71 0.01 0.02 0.49 0.48
-1.0: 0.93 0.69 0.01 0.01 0.47 0.46
-0.8: 0.70 0.52 0.01 0.01 0.35 0.35
-0.6: 0.34 0.24 0.01 0.00 0.20 0.14
-0.4: 0.24 0.17 0.01 0.00 0.15 0.09
-0.2: 0.12 0.09 0.00 0.00 0.11 0.01
0.0: 0.10 0.08 0.00 0.00 0.10 0.00
0.2: 0.01 0.01 0.00 0.00 0.01 0.00
2.4: 0.02 0.02 0.00 0.00 0.00 0.02
2.6: 0.09 0.07 0.00 0.00 0.00 0.09
2.8: 0.08 0.06 0.00 0.00 0.00 0.08
3.0: 0.12 0.06 0.00 0.02 0.01 0.11
3.2: 0.28 0.08 0.01 0.12 0.11 0.17
3.4: 0.34 0.04 0.01 0.21 0.17 0.17
3.6: 0.33 0.04 0.01 0.20 0.16 0.17
3.8: 0.25 0.04 0.01 0.14 0.12 0.13
4.0: 0.26 0.05 0.01 0.13 0.13 0.13
4.2: 0.32 0.06 0.01 0.16 0.16 0.16
4.4: 0.42 0.09 0.02 0.20 0.21 0.21
4.6: 0.45 0.09 0.02 0.21 0.22 0.23
4.8: 0.38 0.08 0.02 0.18 0.19 0.19
5.0: 0.36 0.07 0.03 0.16 0.18 0.18
5.2: 0.42 0.09 0.04 0.18 0.21 0.21
5.4: 0.41 0.09 0.04 0.17 0.21 0.21
5.6: 0.44 0.09 0.05 0.17 0.22 0.22
5.8: 0.45 0.10 0.05 0.17 0.22 0.22
6.0: 0.39 0.09 0.04 0.14 0.19 0.20
6.2: 0.45 0.10 0.05 0.15 0.23 0.22
6.4: 0.42 0.10 0.05 0.14 0.21 0.21
6.6: 0.42 0.10 0.05 0.14 0.21 0.21
6.8: 0.31 0.07 0.03 0.11 0.15 0.16
7.0: 0.21 0.04 0.03 0.07 0.11 0.11
7.2: 0.19 0.04 0.03 0.06 0.10 0.10
7.4: 0.26 0.05 0.04 0.06 0.13 0.13
7.6: 0.29 0.06 0.05 0.06 0.14 0.15
7.8: 0.31 0.07 0.05 0.06 0.16 0.16
8.0: 0.23 0.05 0.04 0.05 0.11 0.12
8.2: 0.20 0.04 0.02 0.05 0.10 0.10
8.4: 0.23 0.04 0.02 0.06 0.11 0.11
8.6: 0.24 0.04 0.02 0.07 0.13 0.12
8.8: 0.30 0.05 0.02 0.09 0.15 0.15
9.0: 0.30 0.05 0.02 0.09 0.15 0.15
9.2: 0.30 0.05 0.01 0.10 0.15 0.15
9.4: 0.32 0.06 0.01 0.10 0.16 0.16

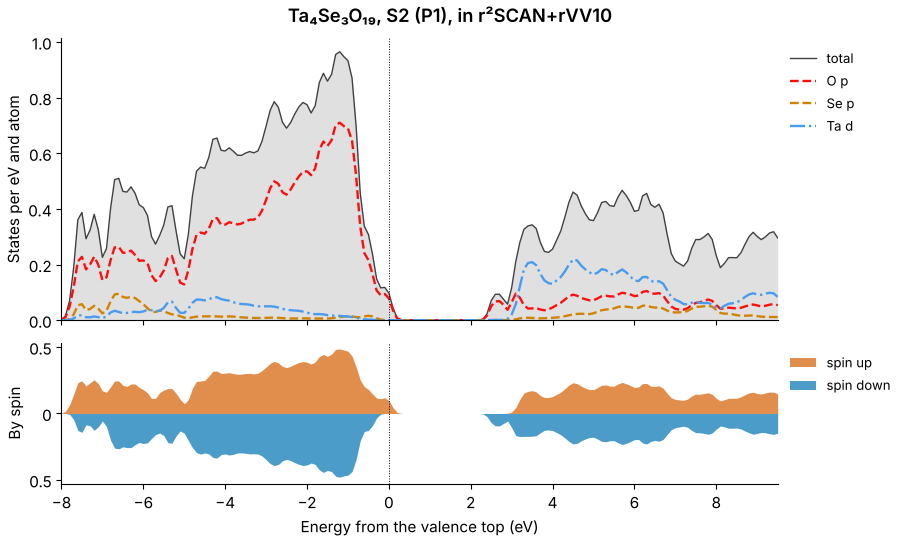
Density of states of S2, smeared by 0.1 eV. The gap on the k-mesh is 2.55 eV. The valence top has most weight on O p, and the conduction bottom on O p. No bands along a path were calculated for this cell of 52 atoms.

S28, an ordered state, has 52 atoms in the cell that was calculated.
Its relaxation, from the learned potential's structure, with the volume in Å³/atom, the pressure in GPa, the largest force in eV/Å and the energy in meV/atom above the last step's:
14.243 +1.92 0.750 +2.48
13.959 +2.89 0.758 +3.33
14.252 -0.14 0.148 +0.23
14.212 -0.11 0.129 +0.36
14.204 +0.08 0.062 +0.05
14.187 +0.04 0.086 +0.06
14.205 -0.10 0.025 0.00
Relaxed:
P1; a 7.540, b 9.752, c 10.061, α 93.1, β 90.3, γ 90.7
Ta 0.274 0.220 0.219
Ta 0.763 0.767 0.774
Ta 0.039 0.235 0.717
Ta 0.542 0.240 0.709
Ta 0.042 0.733 0.262
Ta 0.538 0.737 0.257
Ta 0.509 0.000 0.993
Ta 0.005 0.004 0.006
Se 0.136 0.459 0.463
Se 0.624 0.564 0.570
Se 0.294 0.526 0.037
Se 0.893 0.982 0.510
Se 0.386 0.979 0.470
Se 0.803 0.450 0.924
O 0.226 0.806 0.713
O 0.742 0.333 0.262
O 0.736 0.233 0.327
O 0.219 0.718 0.793
O 0.469 0.151 0.131
O 0.942 0.861 0.871
O 0.291 0.079 0.354
O 0.786 0.620 0.905
O 0.256 0.364 0.081
O 0.786 0.892 0.627
O 0.111 0.604 0.106
O 0.563 0.905 0.385
O 0.068 0.056 0.601
O 0.288 0.281 0.702
O 0.786 0.705 0.242
O 0.287 0.736 0.314
O 0.613 0.396 0.842
O 0.506 0.104 0.555
O 0.971 0.414 0.814
O 0.789 0.207 0.676
O 0.469 0.568 0.142
O 0.006 0.850 0.433
O 0.249 0.554 0.567
O 0.580 0.607 0.420
O 0.585 0.399 0.569
O 0.012 0.339 0.527
O 0.581 0.856 0.858
O 0.066 0.150 0.154
O 0.036 0.877 0.151
O 0.513 0.852 0.120
O 0.034 0.147 0.874
O 0.519 0.124 0.846
O 0.527 0.663 0.687
O 0.007 0.543 0.362
O 0.764 0.039 0.034
O 0.263 0.976 0.973
O 0.832 0.608 0.621
O 0.280 0.371 0.358
Ta has 5 or 6 O at 1.80–2.22 Å, not counting any longer bonds; Se has 3 or 4 O at 1.59–1.73 Å; O–O contacts of 1.20–1.21 Å.
By those neighbours, the Ta polyhedra share corners with one another and form chains; no two Se share an anion. All the bonds between cations and anions together form isolated groups and a three-dimensional network.

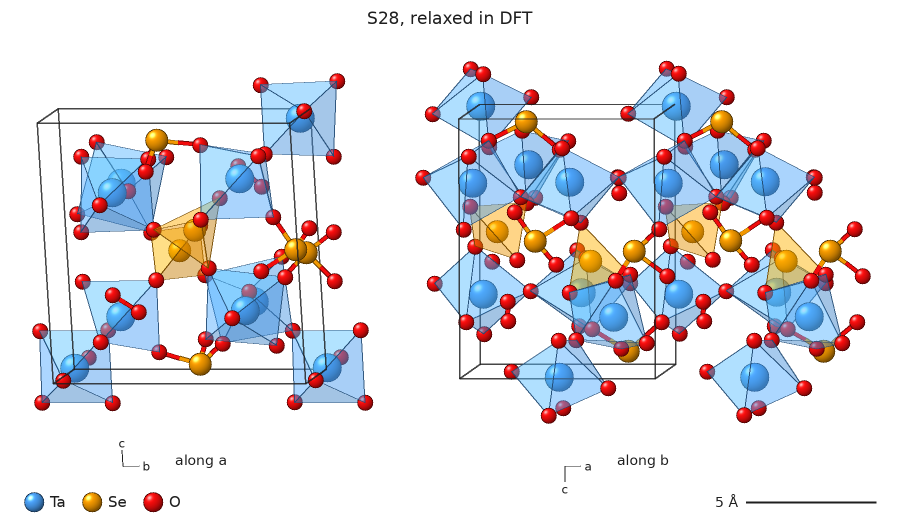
S28, relaxed in DFT, seen along a (left) and along b (right), with its conventional cell outlined. Polyhedra are drawn round Ta and Se where four to nine neighbours enclose it.

Volume 14.20 Å³/atom. Energy +24.6 meV/atom above DFT's lowest, where the learned potential had +21.2 above its own lowest of these.
On the final k-mesh, 3×3×3, the largest force is 0.060 eV/Å.
The gap is 2.92 eV, and the smallest direct one 3.15 eV.
The valence top lies at k = (0.333, 0.000, 0.000) in the calculated cell's axes in the up spin, and is 98% O p. Its inverse masses along x, y and z are 0.00, 0.03 and 0.02 per electron mass.
The conduction bottom lies at k = (0.333, -0.333, 0.333) in the calculated cell's axes in the down spin, and is 94% O p. Its inverse masses along x, y and z are 0.06, 0.04 and 0.02 per electron mass.
The net moment's size is 4.00 μB for the 52 atoms, with O 0.00 to 0.87 in the atoms' spheres.
The relaxation and the bands in r²SCAN+rVV10 took 21095 s on 16 CPU cores (Intel(R) Xeon(R) Processor @ 2.80GHz).
The density of states per eV and atom, smeared by 0.1 eV, against the energy in eV from the valence top. An orbital's share counts only what lies in the atoms' spheres. Energies with no states are left out. Columns: total, O p, Se p, Ta d, up, down.
-7.6: 0.16 0.08 0.03 0.01 0.09 0.07
-7.4: 0.45 0.26 0.06 0.03 0.29 0.15
-7.2: 0.64 0.39 0.08 0.03 0.44 0.20
-7.0: 0.49 0.29 0.07 0.02 0.29 0.21
-6.8: 0.25 0.14 0.04 0.01 0.14 0.11
-6.6: 0.41 0.21 0.08 0.02 0.23 0.18
-6.4: 0.41 0.21 0.08 0.01 0.20 0.21
-6.2: 0.35 0.19 0.06 0.01 0.13 0.22
-6.0: 0.23 0.13 0.03 0.01 0.06 0.17
-5.8: 0.47 0.23 0.07 0.04 0.26 0.21
-5.6: 0.47 0.24 0.05 0.06 0.23 0.24
-5.4: 0.38 0.20 0.03 0.06 0.18 0.20
-5.2: 0.46 0.26 0.02 0.09 0.23 0.24
-5.0: 0.33 0.20 0.01 0.05 0.12 0.21
-4.8: 0.29 0.19 0.00 0.03 0.05 0.24
-4.6: 0.38 0.22 0.00 0.05 0.16 0.21
-4.4: 0.63 0.35 0.01 0.08 0.33 0.30
-4.2: 0.62 0.35 0.01 0.08 0.30 0.32
-4.0: 0.64 0.37 0.01 0.08 0.31 0.33
-3.8: 0.66 0.38 0.01 0.07 0.32 0.34
-3.6: 0.63 0.37 0.01 0.07 0.31 0.32
-3.4: 0.60 0.36 0.01 0.06 0.30 0.30
-3.2: 0.64 0.39 0.01 0.05 0.32 0.32
-3.0: 0.67 0.42 0.01 0.05 0.34 0.33
-2.8: 0.74 0.48 0.01 0.04 0.37 0.37
-2.6: 0.81 0.53 0.01 0.04 0.41 0.40
-2.4: 0.79 0.53 0.01 0.03 0.39 0.40
-2.2: 0.78 0.54 0.01 0.03 0.39 0.39
-2.0: 0.73 0.50 0.01 0.03 0.36 0.36
-1.8: 0.79 0.55 0.01 0.02 0.40 0.39
-1.6: 0.95 0.68 0.01 0.02 0.48 0.47
-1.4: 0.92 0.67 0.01 0.02 0.46 0.46
-1.2: 0.91 0.66 0.01 0.01 0.45 0.45
-1.0: 0.91 0.66 0.01 0.02 0.45 0.46
-0.8: 0.52 0.39 0.01 0.01 0.25 0.27
-0.6: 0.07 0.05 0.00 0.00 0.04 0.03
-0.4: 0.25 0.20 0.00 0.00 0.18 0.06
-0.2: 0.19 0.15 0.00 0.00 0.16 0.03
0.0: 0.11 0.09 0.00 0.00 0.11 0.00
0.2: 0.01 0.01 0.00 0.00 0.01 0.00
2.8: 0.05 0.03 0.00 0.00 0.00 0.05
3.0: 0.21 0.14 0.00 0.01 0.00 0.20
3.2: 0.28 0.10 0.01 0.10 0.08 0.19
3.4: 0.31 0.04 0.01 0.18 0.15 0.17
3.6: 0.30 0.04 0.01 0.17 0.15 0.15
3.8: 0.35 0.06 0.02 0.18 0.17 0.18
4.0: 0.41 0.08 0.02 0.18 0.21 0.20
4.2: 0.49 0.09 0.03 0.22 0.25 0.25
4.4: 0.44 0.08 0.03 0.20 0.22 0.22
4.6: 0.42 0.08 0.03 0.19 0.21 0.21
4.8: 0.40 0.08 0.04 0.17 0.20 0.20
5.0: 0.44 0.09 0.04 0.18 0.22 0.22
5.2: 0.42 0.09 0.04 0.17 0.21 0.21
5.4: 0.43 0.09 0.05 0.15 0.22 0.21
5.6: 0.48 0.10 0.05 0.19 0.24 0.24
5.8: 0.41 0.09 0.04 0.17 0.21 0.21
6.0: 0.45 0.09 0.04 0.19 0.22 0.22
6.2: 0.34 0.08 0.03 0.14 0.17 0.17
6.4: 0.36 0.08 0.04 0.13 0.19 0.18
6.6: 0.41 0.10 0.05 0.14 0.21 0.21
6.8: 0.31 0.08 0.04 0.09 0.15 0.15
7.0: 0.18 0.05 0.03 0.04 0.09 0.09
7.2: 0.24 0.06 0.03 0.06 0.12 0.12
7.4: 0.23 0.05 0.04 0.04 0.11 0.11
7.6: 0.14 0.03 0.02 0.03 0.07 0.07
7.8: 0.19 0.04 0.02 0.04 0.10 0.09
8.0: 0.32 0.07 0.05 0.05 0.16 0.16
8.2: 0.20 0.04 0.03 0.03 0.09 0.10
8.4: 0.17 0.03 0.01 0.05 0.09 0.08
8.6: 0.28 0.05 0.02 0.09 0.14 0.14
8.8: 0.27 0.05 0.02 0.09 0.14 0.13
9.0: 0.33 0.06 0.02 0.10 0.17 0.16
9.2: 0.29 0.05 0.01 0.08 0.15 0.14
9.4: 0.25 0.04 0.01 0.07 0.12 0.12

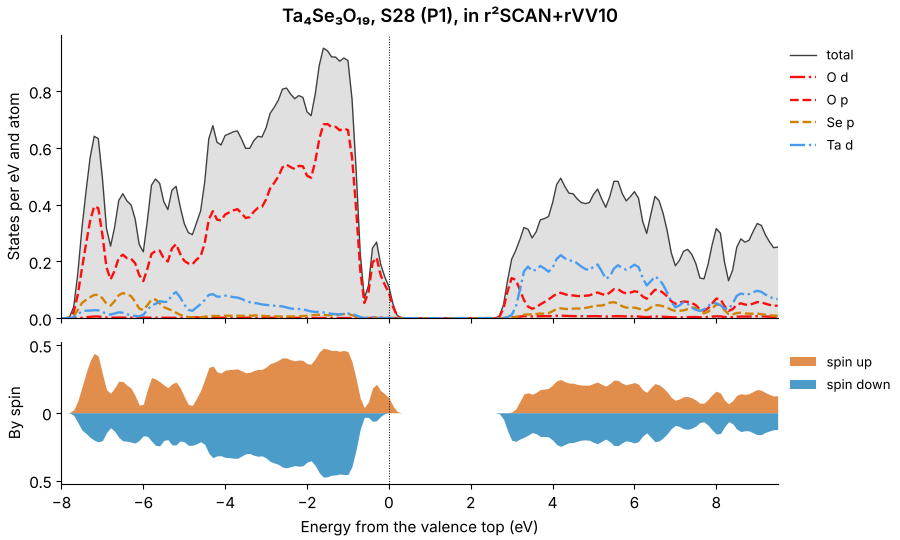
Density of states of S28, smeared by 0.1 eV. The gap on the k-mesh is 2.92 eV. The valence top has most weight on O p, and the conduction bottom on O p. No bands along a path were calculated for this cell of 52 atoms.

S3, an ordered state, has 26 atoms in the cell that was calculated.
Its relaxation, from the learned potential's structure, with the volume in Å³/atom, the pressure in GPa, the largest force in eV/Å and the energy in meV/atom above the last step's:
13.749 +2.03 0.757 +1.90
14.026 +0.57 0.737 +2.95
13.788 0.00 0.053 +0.08
13.776 -0.14 0.161 +0.49
13.790 +0.02 0.018 0.00
Relaxed:
P1; a 7.149, b 7.225, c 8.223, α 87.9, β 74.0, γ 62.0
Ta 0.589 0.294 0.851
Ta 0.131 0.862 0.904
Ta 0.403 0.078 0.565
Ta 0.193 0.201 0.183
Se 0.668 0.379 0.434
Se 0.818 0.711 0.246
Se 0.944 0.502 0.838
O 0.929 0.736 0.822
O 0.870 0.111 0.890
O 0.038 0.400 0.998
O 0.018 0.497 0.306
O 0.337 0.565 0.861
O 0.698 0.849 0.446
O 0.964 0.827 0.142
O 0.892 0.208 0.277
O 0.300 0.077 0.362
O 0.250 0.973 0.028
O 0.102 0.349 0.657
O 0.153 0.755 0.441
O 0.757 0.291 0.606
O 0.690 0.536 0.881
O 0.491 0.286 0.434
O 0.299 0.694 0.308
O 0.437 0.243 0.067
O 0.290 0.906 0.687
O 0.501 0.131 0.742
Ta has 6 O at 1.86–2.28 Å; Se has 3 or 4 O at 1.64–1.73 Å; O–O contacts of 1.21 Å.
By those neighbours, the Ta polyhedra share corners with one another and form a three-dimensional network; no two Se share an anion. All the bonds between cations and anions together form isolated groups and a three-dimensional network.

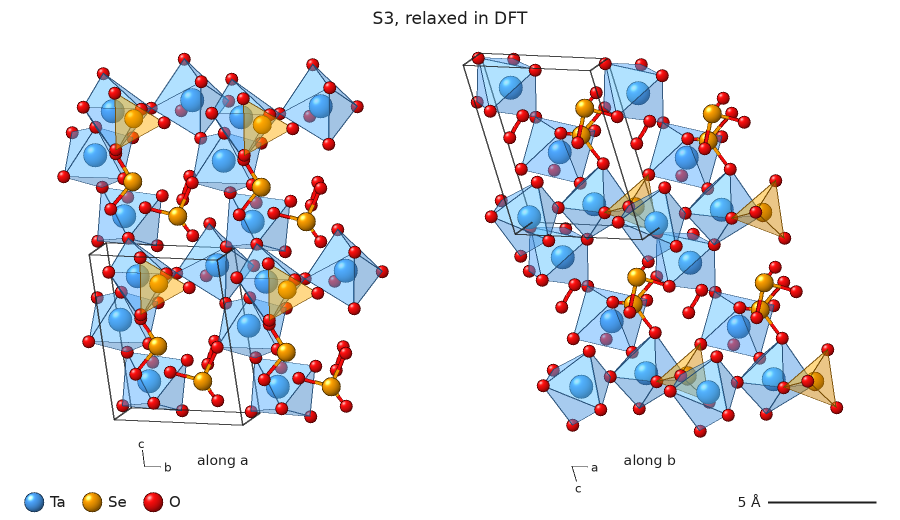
S3, relaxed in DFT, seen along a (left) and along b (right), with its conventional cell outlined. Polyhedra are drawn round Ta and Se where four to nine neighbours enclose it.

Volume 13.79 Å³/atom. Energy +6.6 meV/atom above DFT's lowest, where the learned potential had +7.0 above its own lowest of these.
On the final k-mesh, 4×4×3, the largest force is 0.019 eV/Å.
The gap is 3.06 eV, and the smallest direct one 3.21 eV.
The valence top lies at U in the up spin, and is 94% O p. Its inverse masses along x, y and z are 0.10, 0.17 and 0.19 per electron mass.
The conduction bottom lies at X in the down spin, and is 90% O p and 5% Ta d. Its inverse masses along x, y and z are 0.03, 0.12 and 0.12 per electron mass.
The net moment's size is 2.00 μB for the 26 atoms, with O 0.00 to 0.88 in the atoms' spheres.
The relaxation and the bands in r²SCAN+rVV10 took 2705 s on 16 CPU cores (AMD EPYC).
The bands nearest the valence top, in eV from it, for the up spin:
Γ: -1.02 -0.89 -0.82 -0.77 -0.69 -0.50 -0.08 -0.03 3.31 3.50 3.70 3.91 4.39 4.45 4.91 4.97
X: -1.04 -0.99 -0.81 -0.77 -0.66 -0.53 -0.05 -0.04 3.26 3.57 3.81 4.11 4.46 4.57 4.73 4.89
Y: -1.04 -0.91 -0.82 -0.78 -0.72 -0.44 -0.10 -0.03 3.42 3.68 4.04 4.33 4.42 4.54 4.81 5.18
Z: -1.06 -0.90 -0.82 -0.79 -0.65 -0.44 -0.06 -0.03 3.18 3.65 3.71 4.36 4.52 4.61 4.72 4.82
R: -1.03 -1.00 -0.86 -0.78 -0.71 -0.44 -0.10 -0.05 3.35 3.73 4.04 4.35 4.49 4.61 4.94 5.12
T: -0.97 -0.88 -0.79 -0.74 -0.65 -0.50 -0.11 -0.03 3.46 3.67 4.07 4.34 4.54 4.68 4.78 4.89
U: -1.06 -1.03 -0.95 -0.75 -0.72 -0.49 -0.06 0.01 3.38 3.55 3.81 3.94 4.45 4.57 4.61 4.96
V: -1.01 -0.90 -0.88 -0.73 -0.63 -0.46 -0.10 -0.03 3.58 3.89 4.12 4.41 4.55 4.62 4.69 4.97
0.5 of the way from Γ to X: -1.04 -0.95 -0.80 -0.74 -0.69 -0.51 -0.07 -0.04 3.36 3.51 3.63 4.03 4.47 4.66 4.76 4.85
0.5 of the way from Y to Γ: -1.01 -0.92 -0.83 -0.78 -0.71 -0.49 -0.08 -0.03 3.38 3.60 3.78 4.12 4.38 4.70 4.83 5.03
0.5 of the way from Γ to Z: -1.05 -0.97 -0.86 -0.78 -0.68 -0.50 -0.06 -0.04 3.27 3.53 3.63 4.28 4.43 4.57 4.73 4.93
0.5 of the way from R to Γ: -1.03 -0.93 -0.89 -0.78 -0.72 -0.48 -0.07 -0.05 3.36 3.50 3.79 4.25 4.46 4.70 4.90 5.02
0.5 of the way from Γ to T: -1.00 -0.94 -0.90 -0.72 -0.65 -0.51 -0.09 -0.03 3.37 3.63 3.77 4.29 4.41 4.54 4.80 4.96
0.5 of the way from U to Γ: -1.02 -0.95 -0.91 -0.76 -0.72 -0.50 -0.06 -0.03 3.21 3.43 3.62 4.18 4.53 4.72 4.85 5.04
0.5 of the way from Γ to V: -1.00 -0.96 -0.85 -0.78 -0.70 -0.49 -0.07 -0.03 3.50 3.72 3.86 4.09 4.43 4.62 4.73 4.99
The bands nearest the valence top, in eV from it, for the down spin:
Γ: -1.14 -1.04 -1.01 -0.88 -0.81 -0.76 -0.68 -0.45 3.07 3.23 3.32 3.51 3.72 3.92 4.39 4.46
X: -1.16 -1.09 -1.03 -0.95 -0.80 -0.77 -0.65 -0.47 3.07 3.19 3.31 3.60 3.82 4.12 4.48 4.58
Y: -1.14 -1.07 -1.03 -0.89 -0.81 -0.74 -0.71 -0.39 3.09 3.22 3.43 3.69 4.05 4.33 4.44 4.55
Z: -1.18 -1.17 -1.06 -0.89 -0.81 -0.78 -0.65 -0.35 3.12 3.17 3.23 3.67 3.71 4.37 4.52 4.61
R: -1.15 -1.05 -1.02 -0.98 -0.84 -0.77 -0.69 -0.43 3.09 3.22 3.39 3.74 4.05 4.36 4.50 4.62
T: -1.23 -1.11 -0.96 -0.87 -0.78 -0.74 -0.62 -0.47 3.10 3.22 3.48 3.68 4.08 4.35 4.55 4.68
U: -1.18 -1.11 -1.05 -1.02 -0.92 -0.74 -0.70 -0.40 3.13 3.21 3.40 3.56 3.82 3.94 4.46 4.57
V: -1.14 -1.07 -1.00 -0.90 -0.86 -0.73 -0.60 -0.42 3.10 3.21 3.59 3.90 4.12 4.41 4.56 4.63
0.5 of the way from Γ to X: -1.14 -1.09 -1.01 -0.95 -0.80 -0.73 -0.67 -0.47 3.08 3.22 3.37 3.54 3.64 4.04 4.48 4.66
0.5 of the way from Y to Γ: -1.16 -1.02 -0.99 -0.91 -0.83 -0.76 -0.69 -0.44 3.08 3.23 3.38 3.61 3.80 4.13 4.39 4.70
0.5 of the way from Γ to Z: -1.15 -1.12 -1.04 -0.96 -0.84 -0.76 -0.67 -0.44 3.10 3.21 3.30 3.53 3.64 4.29 4.44 4.57
0.5 of the way from R to Γ: -1.15 -1.10 -1.02 -0.93 -0.88 -0.77 -0.70 -0.43 3.08 3.21 3.40 3.52 3.80 4.26 4.47 4.70
0.5 of the way from Γ to T: -1.14 -1.10 -0.98 -0.94 -0.88 -0.70 -0.64 -0.47 3.09 3.21 3.40 3.64 3.77 4.29 4.43 4.54
0.5 of the way from U to Γ: -1.18 -1.11 -1.02 -0.94 -0.91 -0.74 -0.71 -0.43 3.10 3.19 3.27 3.44 3.64 4.19 4.54 4.73
0.5 of the way from Γ to V: -1.17 -1.06 -0.98 -0.94 -0.84 -0.77 -0.68 -0.44 3.09 3.22 3.50 3.73 3.87 4.10 4.43 4.63
The density of states per eV and atom, smeared by 0.1 eV, against the energy in eV from the valence top. An orbital's share counts only what lies in the atoms' spheres. Energies with no states are left out. Columns: total, O p, Se p, Ta d, up, down.
-7.6: 0.06 0.03 0.01 0.00 0.03 0.03
-7.4: 0.33 0.18 0.06 0.02 0.18 0.15
-7.2: 0.39 0.25 0.04 0.01 0.30 0.08
-7.0: 0.44 0.27 0.05 0.01 0.32 0.12
-6.8: 0.29 0.18 0.04 0.01 0.19 0.10
-6.6: 0.49 0.25 0.09 0.04 0.24 0.25
-6.4: 0.49 0.25 0.09 0.03 0.25 0.24
-6.2: 0.44 0.22 0.08 0.02 0.19 0.25
-6.0: 0.50 0.26 0.09 0.03 0.23 0.27
-5.8: 0.42 0.24 0.05 0.03 0.21 0.22
-5.6: 0.11 0.06 0.01 0.01 0.03 0.07
-5.4: 0.32 0.18 0.01 0.06 0.13 0.19
-5.2: 0.51 0.27 0.04 0.08 0.25 0.27
-5.0: 0.14 0.07 0.02 0.01 0.10 0.04
-4.8: 0.26 0.16 0.00 0.03 0.06 0.20
-4.6: 0.62 0.36 0.01 0.08 0.25 0.36
-4.4: 0.54 0.31 0.01 0.08 0.24 0.30
-4.2: 0.65 0.36 0.01 0.09 0.32 0.32
-4.0: 0.57 0.32 0.01 0.07 0.28 0.29
-3.8: 0.62 0.35 0.01 0.07 0.31 0.31
-3.6: 0.65 0.38 0.02 0.07 0.33 0.33
-3.4: 0.63 0.37 0.01 0.06 0.32 0.31
-3.2: 0.63 0.38 0.01 0.05 0.31 0.32
-3.0: 0.59 0.36 0.01 0.04 0.30 0.30
-2.8: 0.71 0.45 0.01 0.05 0.36 0.35
-2.6: 0.75 0.48 0.01 0.05 0.37 0.38
-2.4: 0.73 0.47 0.01 0.04 0.36 0.37
-2.2: 0.75 0.50 0.01 0.04 0.38 0.37
-2.0: 0.75 0.51 0.01 0.03 0.37 0.38
-1.8: 0.81 0.57 0.01 0.03 0.40 0.41
-1.6: 0.83 0.59 0.01 0.02 0.41 0.41
-1.4: 0.86 0.63 0.01 0.02 0.43 0.43
-1.2: 0.96 0.71 0.01 0.02 0.48 0.48
-1.0: 0.96 0.71 0.01 0.01 0.48 0.48
-0.8: 0.86 0.64 0.01 0.01 0.43 0.43
-0.6: 0.44 0.32 0.01 0.01 0.23 0.21
-0.4: 0.27 0.18 0.02 0.00 0.12 0.15
-0.2: 0.13 0.10 0.00 0.00 0.11 0.01
0.0: 0.26 0.21 0.00 0.00 0.26 0.00
0.2: 0.01 0.01 0.00 0.00 0.01 0.00
3.0: 0.11 0.08 0.00 0.01 0.00 0.11
3.2: 0.30 0.18 0.00 0.05 0.03 0.27
3.4: 0.31 0.06 0.01 0.17 0.15 0.17
3.6: 0.37 0.04 0.01 0.22 0.18 0.19
3.8: 0.26 0.03 0.01 0.16 0.13 0.13
4.0: 0.22 0.03 0.01 0.12 0.11 0.11
4.2: 0.25 0.05 0.01 0.12 0.13 0.12
4.4: 0.39 0.08 0.02 0.18 0.20 0.19
4.6: 0.48 0.10 0.02 0.22 0.24 0.24
4.8: 0.45 0.08 0.02 0.22 0.22 0.23
5.0: 0.34 0.07 0.02 0.17 0.17 0.17
5.2: 0.36 0.07 0.03 0.16 0.18 0.18
5.4: 0.37 0.08 0.03 0.16 0.18 0.18
5.6: 0.43 0.09 0.04 0.17 0.22 0.21
5.8: 0.50 0.11 0.05 0.19 0.25 0.25
6.0: 0.50 0.11 0.05 0.19 0.25 0.25
6.2: 0.39 0.08 0.05 0.13 0.19 0.20
6.4: 0.38 0.09 0.04 0.13 0.19 0.19
6.6: 0.53 0.12 0.06 0.19 0.27 0.26
6.8: 0.37 0.09 0.04 0.14 0.18 0.19
7.0: 0.25 0.05 0.03 0.08 0.12 0.12
7.2: 0.14 0.03 0.02 0.04 0.07 0.07
7.4: 0.12 0.02 0.02 0.03 0.06 0.06
7.6: 0.30 0.06 0.05 0.07 0.15 0.15
7.8: 0.33 0.07 0.05 0.07 0.17 0.16
8.0: 0.41 0.10 0.07 0.08 0.20 0.21
8.2: 0.25 0.06 0.04 0.06 0.12 0.13
8.4: 0.20 0.04 0.02 0.05 0.10 0.10
8.6: 0.23 0.04 0.02 0.07 0.12 0.11
8.8: 0.24 0.04 0.02 0.07 0.12 0.12
9.0: 0.31 0.05 0.02 0.10 0.16 0.15
9.2: 0.26 0.04 0.01 0.08 0.14 0.12
9.4: 0.31 0.05 0.01 0.09 0.16 0.15
9.6: 0.31 0.06 0.01 0.09 0.15 0.16

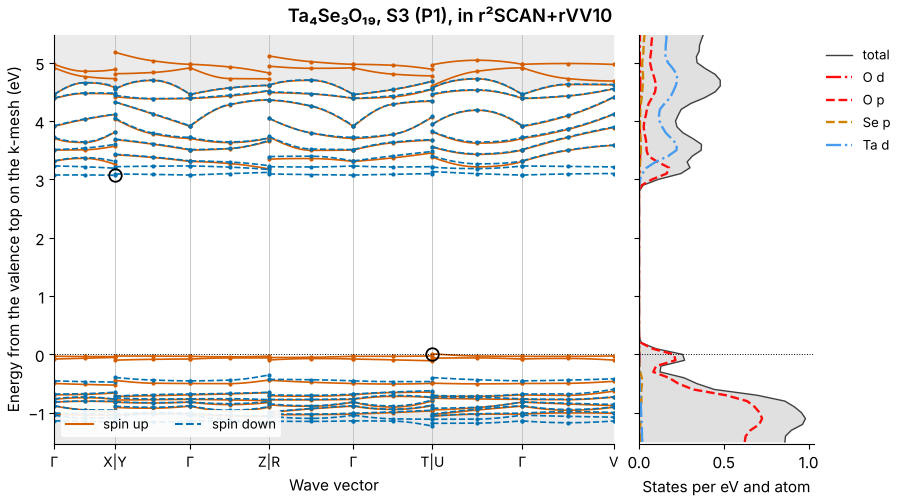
Bands and density of states of S3, in its cell of 26 atoms. The gap is 3.06 eV and indirect. The valence top lies at U with most weight on O p, and the conduction bottom at X with most on O p. Dots are calculated levels and lines join them in order of energy; only 16 bands round the valence top were kept for each spin, and any others lie in the grey areas. Rings mark the band edges.

S38, an ordered state, has 26 atoms in the cell that was calculated.
Its relaxation, from the learned potential's structure, with the volume in Å³/atom, the pressure in GPa, the largest force in eV/Å and the energy in meV/atom above the last step's:
14.546 +1.89 0.768 +2.10
14.838 +1.05 0.749 +2.76
14.512 +0.16 0.059 +0.07
14.509 -0.09 0.098 +0.26
14.518 +0.04 0.013 0.00
Relaxed:
P1; a 5.381, b 8.339, c 8.813, α 86.9, β 74.5, γ 82.2
Ta 0.870 0.956 0.569
Ta 0.525 0.890 0.263
Ta 0.915 0.767 0.945
Ta 0.350 0.089 0.917
Se 0.880 0.299 0.778
Se 0.402 0.553 0.081
Se 0.859 0.218 0.261
O 0.996 0.120 0.687
O 0.690 0.586 0.952
O 0.478 0.546 0.569
O 0.565 0.929 0.018
O 0.323 0.471 0.534
O 0.799 0.406 0.219
O 0.819 0.744 0.174
O 0.912 0.794 0.723
O 0.161 0.137 0.170
O 0.643 0.113 0.216
O 0.333 0.705 0.212
O 0.097 0.285 0.890
O 0.091 0.950 0.941
O 0.225 0.620 0.943
O 0.602 0.256 0.915
O 0.205 0.915 0.427
O 0.690 0.882 0.436
O 0.826 0.189 0.452
O 0.522 0.040 0.716
Ta has 6 O at 1.81–2.22 Å; Se has 3 or 4 O at 1.60–1.76 Å; O–O contacts of 1.21 Å.
By those neighbours, the Ta polyhedra share corners and edges with one another and form sheets; no two Se share an anion. All the bonds between cations and anions together form isolated groups and sheets.

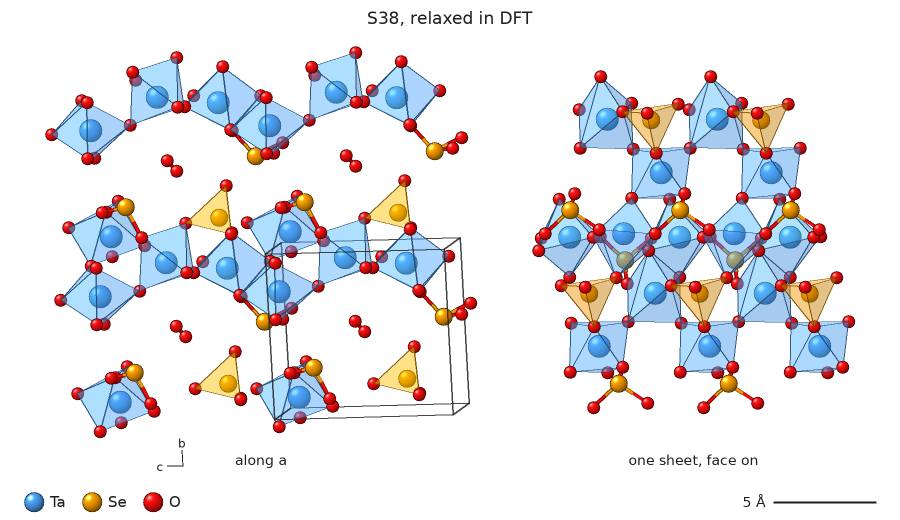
S38, relaxed in DFT, seen along a (left) and as one sheet, face on (right), with its conventional cell outlined. Polyhedra are drawn round Ta and Se where four to nine neighbours enclose it.

Volume 14.52 Å³/atom. Energy +26.4 meV/atom above DFT's lowest, where the learned potential had +22.7 above its own lowest of these.
On the final k-mesh, 5×3×3, the largest force is 0.015 eV/Å.
The gap is 3.08 eV, and direct to within 0.005 eV.
The valence top lies at Γ in the up spin, and is 94% O p. Its inverse masses along x, y and z are 0.85, 0.01 and 0.23 per electron mass.
The conduction bottom lies at Y in the down spin, and is 94% O p. Its inverse masses along x, y and z are 0.07, 0.05 and 0.00 per electron mass.
The net moment's size is 2.00 μB for the 26 atoms, with O 0.00 to 0.88 in the atoms' spheres.
The relaxation and the bands in r²SCAN+rVV10 took 2679 s on 16 CPU cores (AMD EPYC).
The bands nearest the valence top, in eV from it, for the up spin:
Γ: -0.72 -0.66 -0.50 -0.44 -0.33 -0.21 -0.12 0.00 3.67 3.74 3.89 4.04 4.48 4.70 4.98 5.14
X: -0.69 -0.59 -0.51 -0.44 -0.37 -0.20 -0.13 -0.06 3.66 3.92 3.94 4.17 4.35 4.69 5.00 5.07
Y: -0.68 -0.64 -0.51 -0.40 -0.35 -0.19 -0.15 0.00 3.64 3.71 3.94 3.97 4.43 4.61 5.06 5.24
Z: -0.84 -0.83 -0.71 -0.62 -0.48 -0.39 -0.18 -0.15 3.82 4.09 4.55 4.70 4.75 4.96 5.00 5.18
R: -0.88 -0.84 -0.67 -0.56 -0.49 -0.32 -0.18 -0.14 3.99 4.04 4.35 4.45 4.65 4.92 5.06 5.27
T: -0.88 -0.84 -0.76 -0.62 -0.47 -0.44 -0.18 -0.15 3.76 4.07 4.49 4.78 4.86 4.92 5.10 5.15
U: -0.90 -0.81 -0.69 -0.61 -0.50 -0.36 -0.18 -0.16 3.86 4.17 4.32 4.64 4.87 4.88 5.05 5.21
V: -0.65 -0.61 -0.55 -0.38 -0.35 -0.20 -0.15 -0.05 3.66 3.83 3.90 4.13 4.31 4.88 5.10 5.15
0.5 of the way from Γ to X: -0.69 -0.65 -0.51 -0.44 -0.35 -0.20 -0.12 -0.03 3.68 3.79 3.92 4.08 4.51 4.69 4.90 5.13
0.5 of the way from Y to Γ: -0.68 -0.64 -0.50 -0.43 -0.35 -0.20 -0.13 0.00 3.66 3.72 3.90 4.01 4.46 4.65 5.02 5.20
0.5 of the way from Γ to Z: -0.81 -0.70 -0.61 -0.52 -0.39 -0.24 -0.19 -0.13 3.66 3.98 4.30 4.47 4.58 4.79 4.92 5.08
0.5 of the way from R to Γ: -0.77 -0.74 -0.59 -0.54 -0.41 -0.21 -0.20 -0.13 3.72 3.95 4.23 4.30 4.64 4.73 5.07 5.20
0.5 of the way from Γ to T: -0.83 -0.73 -0.60 -0.51 -0.37 -0.23 -0.20 -0.13 3.66 3.98 4.28 4.44 4.62 4.75 4.98 5.12
0.5 of the way from U to Γ: -0.78 -0.74 -0.61 -0.53 -0.44 -0.23 -0.19 -0.14 3.73 3.99 4.22 4.32 4.61 4.82 5.01 5.13
0.5 of the way from Γ to V: -0.68 -0.62 -0.51 -0.42 -0.36 -0.20 -0.13 -0.02 3.66 3.75 3.88 4.05 4.51 4.72 4.98 5.17
The bands nearest the valence top, in eV from it, for the down spin:
Γ: -0.91 -0.73 -0.71 -0.66 -0.49 -0.40 -0.28 0.00 3.08 3.14 3.67 3.74 3.90 4.04 4.51 4.71
X: -0.89 -0.85 -0.68 -0.59 -0.51 -0.40 -0.34 -0.06 3.09 3.13 3.66 3.93 3.94 4.17 4.35 4.69
Y: -0.94 -0.78 -0.67 -0.63 -0.51 -0.38 -0.31 0.00 3.08 3.13 3.65 3.72 3.95 3.99 4.43 4.62
Z: -1.05 -0.90 -0.84 -0.83 -0.71 -0.62 -0.47 -0.37 3.14 3.20 3.83 4.10 4.55 4.71 4.76 4.97
R: -1.02 -0.93 -0.88 -0.84 -0.66 -0.56 -0.48 -0.29 3.14 3.19 3.99 4.05 4.36 4.46 4.66 4.93
T: -1.01 -0.94 -0.88 -0.84 -0.76 -0.61 -0.47 -0.41 3.13 3.19 3.78 4.08 4.49 4.79 4.87 4.92
U: -1.00 -0.94 -0.90 -0.80 -0.68 -0.61 -0.49 -0.36 3.13 3.20 3.87 4.18 4.33 4.65 4.87 4.88
V: -0.92 -0.86 -0.64 -0.60 -0.54 -0.37 -0.32 -0.06 3.08 3.13 3.67 3.83 3.92 4.14 4.32 4.89
0.5 of the way from Γ to X: -0.89 -0.78 -0.68 -0.64 -0.50 -0.41 -0.31 -0.03 3.09 3.14 3.68 3.79 3.93 4.09 4.52 4.70
0.5 of the way from Y to Γ: -0.92 -0.76 -0.68 -0.64 -0.50 -0.40 -0.30 0.00 3.08 3.13 3.66 3.73 3.92 4.02 4.47 4.67
0.5 of the way from Γ to Z: -0.99 -0.93 -0.80 -0.69 -0.60 -0.51 -0.34 -0.23 3.09 3.17 3.69 3.99 4.30 4.47 4.58 4.79
0.5 of the way from R to Γ: -0.99 -0.90 -0.76 -0.74 -0.59 -0.53 -0.38 -0.19 3.09 3.17 3.75 3.96 4.23 4.30 4.65 4.74
0.5 of the way from Γ to T: -0.98 -0.93 -0.83 -0.73 -0.60 -0.50 -0.33 -0.23 3.10 3.17 3.69 3.98 4.29 4.45 4.62 4.75
0.5 of the way from U to Γ: -0.98 -0.87 -0.78 -0.73 -0.61 -0.52 -0.41 -0.21 3.10 3.17 3.75 4.00 4.22 4.32 4.62 4.83
0.5 of the way from Γ to V: -0.91 -0.77 -0.68 -0.62 -0.51 -0.40 -0.31 -0.03 3.08 3.13 3.67 3.76 3.89 4.06 4.52 4.72
The density of states per eV and atom, smeared by 0.1 eV, against the energy in eV from the valence top. An orbital's share counts only what lies in the atoms' spheres. Energies with no states are left out. Columns: total, O p, Se p, Ta d, up, down.
-7.4: 0.01 0.00 0.00 0.00 0.00 0.00
-7.2: 0.26 0.17 0.02 0.01 0.20 0.05
-7.0: 0.54 0.36 0.05 0.01 0.42 0.12
-6.8: 0.18 0.12 0.01 0.00 0.14 0.03
-6.6: 0.35 0.18 0.07 0.02 0.17 0.18
-6.4: 0.53 0.27 0.09 0.05 0.26 0.26
-6.2: 0.56 0.29 0.10 0.04 0.28 0.29
-6.0: 0.47 0.25 0.08 0.03 0.21 0.26
-5.8: 0.25 0.15 0.03 0.01 0.06 0.18
-5.6: 0.28 0.14 0.04 0.02 0.14 0.14
-5.4: 0.18 0.08 0.02 0.02 0.09 0.09
-5.2: 0.43 0.21 0.03 0.07 0.21 0.22
-5.0: 0.46 0.23 0.04 0.07 0.22 0.24
-4.8: 0.54 0.29 0.03 0.08 0.25 0.29
-4.6: 0.64 0.39 0.02 0.07 0.20 0.44
-4.4: 0.58 0.32 0.02 0.07 0.26 0.32
-4.2: 0.41 0.22 0.02 0.06 0.20 0.21
-4.0: 0.43 0.23 0.01 0.06 0.21 0.21
-3.8: 0.57 0.32 0.02 0.07 0.29 0.29
-3.6: 0.55 0.31 0.01 0.06 0.27 0.27
-3.4: 0.58 0.33 0.02 0.06 0.29 0.29
-3.2: 0.61 0.35 0.02 0.05 0.30 0.30
-3.0: 0.62 0.37 0.01 0.05 0.31 0.31
-2.8: 0.65 0.39 0.01 0.05 0.32 0.33
-2.6: 0.54 0.33 0.01 0.04 0.27 0.27
-2.4: 0.61 0.39 0.01 0.04 0.31 0.30
-2.2: 0.69 0.45 0.01 0.04 0.35 0.34
-2.0: 0.70 0.47 0.01 0.04 0.35 0.35
-1.8: 0.75 0.51 0.01 0.04 0.37 0.38
-1.6: 0.83 0.57 0.01 0.03 0.41 0.41
-1.4: 0.95 0.67 0.01 0.03 0.48 0.48
-1.2: 1.01 0.72 0.01 0.03 0.51 0.51
-1.0: 1.11 0.81 0.01 0.02 0.55 0.55
-0.8: 0.88 0.65 0.01 0.02 0.44 0.44
-0.6: 0.72 0.53 0.01 0.01 0.36 0.35
-0.4: 0.64 0.47 0.02 0.01 0.34 0.31
-0.2: 0.52 0.40 0.01 0.01 0.39 0.14
0.0: 0.17 0.13 0.00 0.00 0.13 0.04
0.2: 0.01 0.00 0.00 0.00 0.00 0.00
3.0: 0.12 0.09 0.00 0.00 0.00 0.12
3.2: 0.24 0.18 0.00 0.00 0.00 0.24
3.4: 0.02 0.01 0.00 0.00 0.00 0.02
3.6: 0.12 0.02 0.00 0.07 0.07 0.06
3.8: 0.34 0.05 0.01 0.18 0.17 0.17
4.0: 0.43 0.06 0.02 0.24 0.21 0.22
4.2: 0.30 0.04 0.01 0.17 0.15 0.15
4.4: 0.29 0.04 0.01 0.16 0.14 0.14
4.6: 0.38 0.06 0.02 0.19 0.19 0.19
4.8: 0.40 0.07 0.03 0.19 0.20 0.20
5.0: 0.48 0.09 0.03 0.22 0.24 0.24
5.2: 0.38 0.07 0.03 0.18 0.19 0.19
5.4: 0.29 0.05 0.02 0.14 0.15 0.15
5.6: 0.42 0.08 0.04 0.17 0.21 0.20
5.8: 0.58 0.12 0.07 0.22 0.29 0.29
6.0: 0.54 0.11 0.06 0.21 0.27 0.27
6.2: 0.46 0.09 0.05 0.17 0.23 0.23
6.4: 0.38 0.09 0.04 0.15 0.19 0.19
6.6: 0.44 0.10 0.04 0.16 0.22 0.22
6.8: 0.27 0.07 0.03 0.10 0.13 0.14
7.0: 0.25 0.06 0.03 0.08 0.13 0.12
7.2: 0.24 0.06 0.02 0.07 0.12 0.12
7.4: 0.26 0.06 0.03 0.07 0.13 0.13
7.6: 0.20 0.05 0.03 0.05 0.10 0.10
7.8: 0.27 0.07 0.04 0.05 0.13 0.13
8.0: 0.21 0.05 0.03 0.04 0.12 0.10
8.2: 0.42 0.09 0.05 0.08 0.21 0.20
8.4: 0.34 0.08 0.05 0.06 0.17 0.17
8.6: 0.35 0.08 0.05 0.05 0.18 0.17
8.8: 0.25 0.05 0.03 0.04 0.13 0.12
9.0: 0.26 0.05 0.02 0.08 0.12 0.14
9.2: 0.33 0.06 0.02 0.11 0.17 0.16
9.4: 0.38 0.07 0.01 0.13 0.19 0.19
9.6: 0.39 0.07 0.01 0.14 0.20 0.20

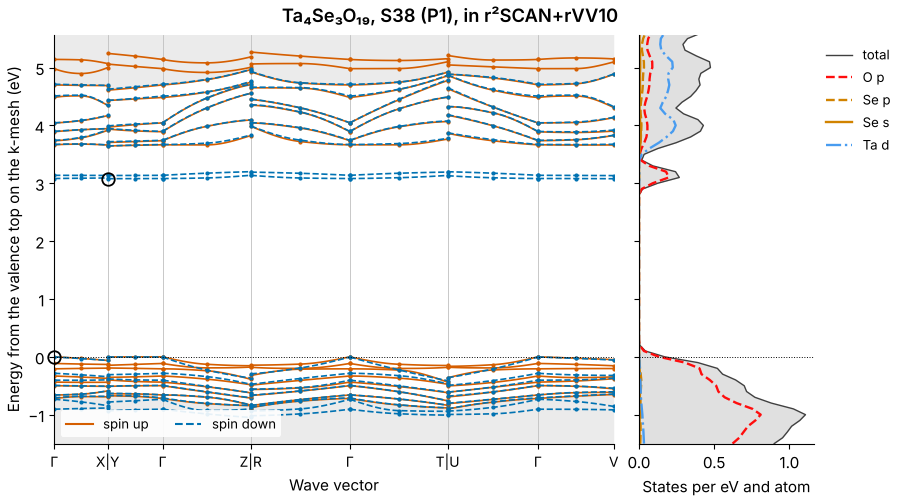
Bands and density of states of S38, in its cell of 26 atoms. The gap is 3.08 eV and direct to within 0.005 eV. The valence top lies at Γ with most weight on O p, and the conduction bottom at Y with most on O p. Dots are calculated levels and lines join them in order of energy; only 16 bands round the valence top were kept for each spin, and any others lie in the grey areas. Rings mark the band edges.

S4, an ordered state, has 26 atoms in the cell that was calculated.
Its relaxation, from the learned potential's structure, with the volume in Å³/atom, the pressure in GPa, the largest force in eV/Å and the energy in meV/atom above the last step's:
14.403 +2.31 0.643 +2.61
14.692 +1.31 0.623 +3.42
14.435 -0.01 0.079 +0.12
14.451 -0.20 0.127 +0.44
14.468 +0.02 0.035 0.00
Relaxed:
P1; a 6.902, b 8.014, c 8.166, α 62.2, β 70.7, γ 84.2
Ta 0.966 0.554 0.978
Ta 0.371 0.384 0.647
Ta 0.397 0.584 0.142
Ta 0.618 0.152 0.338
Se 0.396 0.045 0.090
Se 0.119 0.051 0.641
Se 0.673 0.686 0.657
O 0.690 0.618 0.077
O 0.314 0.535 0.408
O 0.748 0.906 0.487
O 0.569 0.254 0.509
O 0.611 0.577 0.549
O 0.443 0.326 0.205
O 0.858 0.297 0.143
O 0.189 0.486 0.801
O 0.340 0.984 0.535
O 0.988 0.186 0.506
O 0.468 0.680 0.834
O 0.581 0.003 0.192
O 0.171 0.067 0.213
O 0.496 0.230 0.870
O 0.993 0.852 0.820
O 0.172 0.166 0.754
O 0.866 0.584 0.731
O 0.124 0.568 0.118
O 0.391 0.868 0.039
Ta has 6 O at 1.85–2.25 Å; Se has 4 O at 1.59–1.71 Å.
By those neighbours, the Ta polyhedra share corners with one another and form sheets; no two Se share an anion. All the bonds between cations and anions together form a three-dimensional network.

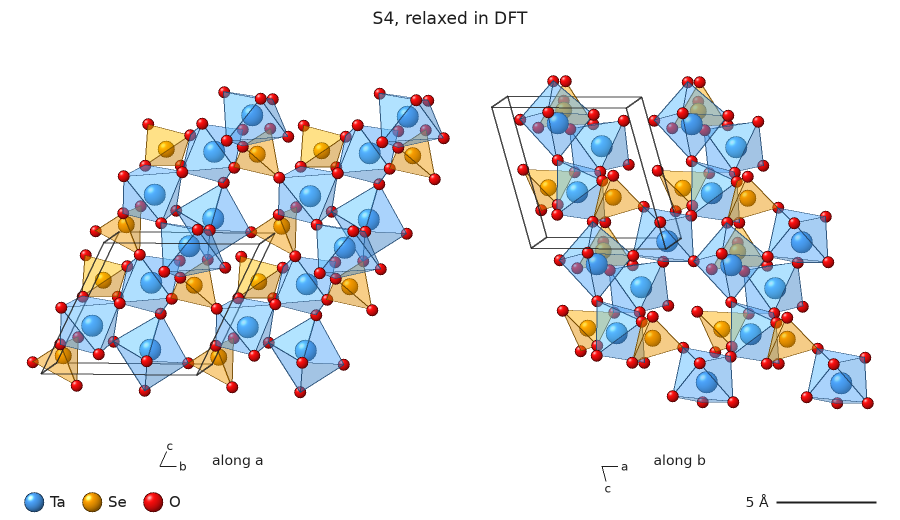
S4, relaxed in DFT, seen along a (left) and along b (right), with its conventional cell outlined. Polyhedra are drawn round Ta and Se.

Volume 14.47 Å³/atom. Energy +26.8 meV/atom above DFT's lowest, where the learned potential had +8.8 above its own lowest of these.
On the final k-mesh, 4×4×4, the largest force is 0.031 eV/Å.
The gap is 3.54 eV, and the smallest direct one 3.63 eV.
The valence top lies at U_2, and is 94% O p. Its inverse masses along x, y and z are 0.09, 0.29 and 0.05 per electron mass.
The conduction bottom lies at V_2, and is 62% Ta d, 20% O p, 9% Se s and 3% O s. Its inverse masses along x, y and z are 0.63, 0.44 and 0.03 per electron mass.
The relaxation and the bands in r²SCAN+rVV10 took 2208 s on 16 CPU cores (Intel(R) Xeon(R) Processor @ 2.80GHz).
In our DFT code, on that code's own k-mesh, r²SCAN without rVV10 gives a gap of 3.60 eV and the hybrid with 26.9% exact exchange 6.00 eV. That share is 1/ε∞, with ε∞ = 3.71 from r²SCAN's linear response for this state. Adding the shift gives 5.93 eV.
The bands nearest the valence top, in eV from it:
Γ: -0.76 -0.72 -0.57 -0.50 -0.42 -0.40 -0.31 -0.01 3.80 3.98 4.09 4.38 4.61 4.78 5.02 5.16
X: -0.75 -0.71 -0.63 -0.61 -0.41 -0.36 -0.29 -0.01 3.70 4.01 4.23 4.47 4.55 4.65 4.81 5.04
Y: -0.72 -0.67 -0.60 -0.53 -0.50 -0.37 -0.26 -0.17 3.74 4.02 4.06 4.41 4.66 4.98 5.03 5.21
Z: -0.78 -0.72 -0.61 -0.58 -0.57 -0.41 -0.31 -0.02 3.79 3.99 4.35 4.57 4.67 4.91 5.01 5.19
R_2: -0.74 -0.68 -0.61 -0.50 -0.41 -0.29 -0.23 -0.13 3.64 3.85 4.07 4.44 4.55 4.68 4.91 5.24
T_2: -0.84 -0.72 -0.63 -0.52 -0.42 -0.33 -0.21 -0.19 3.75 4.14 4.30 4.40 4.60 4.84 4.92 5.22
U_2: -0.73 -0.66 -0.63 -0.55 -0.47 -0.38 -0.30 0.00 3.67 3.80 4.00 4.38 4.66 4.81 5.05 5.17
V_2: -0.80 -0.70 -0.60 -0.53 -0.47 -0.37 -0.20 -0.18 3.54 4.08 4.12 4.31 4.42 4.75 5.04 5.28
0.5 of the way from Γ to X: -0.77 -0.69 -0.61 -0.55 -0.46 -0.38 -0.29 -0.01 3.79 3.98 4.15 4.32 4.65 4.85 4.91 5.10
0.5 of the way from Y to Γ: -0.73 -0.70 -0.58 -0.54 -0.44 -0.40 -0.29 -0.07 3.75 3.97 4.13 4.40 4.78 4.81 4.98 5.13
0.5 of the way from Γ to Z: -0.83 -0.72 -0.62 -0.53 -0.48 -0.41 -0.31 -0.02 3.81 3.96 4.20 4.49 4.68 4.88 4.99 5.15
0.5 of the way from R_2 to Γ: -0.73 -0.70 -0.60 -0.51 -0.41 -0.37 -0.27 -0.05 3.71 3.97 4.09 4.38 4.65 4.72 4.91 5.05
0.5 of the way from Γ to T_2: -0.81 -0.70 -0.61 -0.52 -0.41 -0.38 -0.30 -0.06 3.77 4.10 4.18 4.39 4.53 4.90 4.96 5.09
0.5 of the way from U_2 to Γ: -0.75 -0.70 -0.60 -0.54 -0.48 -0.39 -0.28 0.00 3.70 3.90 4.11 4.45 4.65 4.73 4.98 5.08
0.5 of the way from Γ to V_2: -0.81 -0.74 -0.62 -0.57 -0.46 -0.33 -0.29 -0.06 3.65 4.03 4.14 4.37 4.64 4.78 5.02 5.16
The density of states per eV and atom, smeared by 0.1 eV, against the energy in eV from the valence top. An orbital's share counts only what lies in the atoms' spheres. Energies with no states are left out. Columns: total, O p, Se p, Ta d.
-7.2: 0.11 0.06 0.02 0.01
-7.0: 0.56 0.29 0.12 0.03
-6.8: 0.24 0.12 0.05 0.01
-6.6: 0.38 0.19 0.08 0.02
-6.4: 0.62 0.32 0.13 0.04
-6.2: 0.51 0.26 0.11 0.03
-6.0: 0.25 0.13 0.05 0.01
-5.8: 0.01 0.01 0.00 0.00
-5.6: 0.02 0.01 0.00 0.00
-5.4: 0.29 0.15 0.04 0.03
-5.2: 0.51 0.26 0.06 0.06
-5.0: 0.32 0.17 0.03 0.04
-4.8: 0.05 0.03 0.00 0.01
-4.6: 0.30 0.17 0.01 0.06
-4.4: 0.55 0.31 0.01 0.09
-4.2: 0.57 0.32 0.01 0.09
-4.0: 0.53 0.29 0.01 0.07
-3.8: 0.57 0.32 0.01 0.07
-3.6: 0.61 0.35 0.01 0.07
-3.4: 0.67 0.39 0.01 0.07
-3.2: 0.61 0.36 0.01 0.05
-3.0: 0.67 0.41 0.01 0.05
-2.8: 0.65 0.41 0.01 0.04
-2.6: 0.67 0.43 0.01 0.04
-2.4: 0.76 0.50 0.01 0.04
-2.2: 0.90 0.60 0.01 0.04
-2.0: 0.84 0.57 0.01 0.04
-1.8: 0.79 0.54 0.00 0.03
-1.6: 0.98 0.69 0.00 0.03
-1.4: 1.02 0.73 0.00 0.03
-1.2: 0.93 0.67 0.00 0.03
-1.0: 0.84 0.61 0.00 0.02
-0.8: 0.87 0.64 0.00 0.02
-0.6: 0.99 0.74 0.00 0.01
-0.4: 0.84 0.63 0.00 0.01
-0.2: 0.47 0.36 0.00 0.01
0.0: 0.23 0.18 0.00 0.00
0.2: 0.01 0.01 0.00 0.00
3.4: 0.01 0.00 0.00 0.01
3.6: 0.17 0.03 0.00 0.09
3.8: 0.27 0.04 0.00 0.15
4.0: 0.36 0.05 0.00 0.21
4.2: 0.35 0.05 0.00 0.21
4.4: 0.36 0.07 0.00 0.19
4.6: 0.41 0.09 0.01 0.20
4.8: 0.43 0.10 0.01 0.21
5.0: 0.39 0.09 0.01 0.19
5.2: 0.36 0.09 0.00 0.17
5.4: 0.35 0.09 0.00 0.16
5.6: 0.33 0.08 0.00 0.16
5.8: 0.31 0.08 0.00 0.15
6.0: 0.37 0.09 0.01 0.18
6.2: 0.34 0.08 0.01 0.17
6.4: 0.29 0.07 0.01 0.16
6.6: 0.30 0.07 0.01 0.16
6.8: 0.16 0.04 0.01 0.09
7.0: 0.17 0.04 0.01 0.09
7.2: 0.19 0.04 0.03 0.07
7.4: 0.27 0.06 0.05 0.07
7.6: 0.50 0.12 0.10 0.09
7.8: 0.53 0.13 0.11 0.08
8.0: 0.45 0.11 0.09 0.08
8.2: 0.51 0.12 0.10 0.09
8.4: 0.35 0.09 0.07 0.05
8.6: 0.24 0.05 0.03 0.05
8.8: 0.32 0.06 0.03 0.07
9.0: 0.30 0.06 0.03 0.07
9.2: 0.30 0.06 0.03 0.06
9.4: 0.31 0.06 0.03 0.07
9.6: 0.32 0.06 0.02 0.07
9.8: 0.32 0.06 0.02 0.07
10.0: 0.33 0.06 0.02 0.07

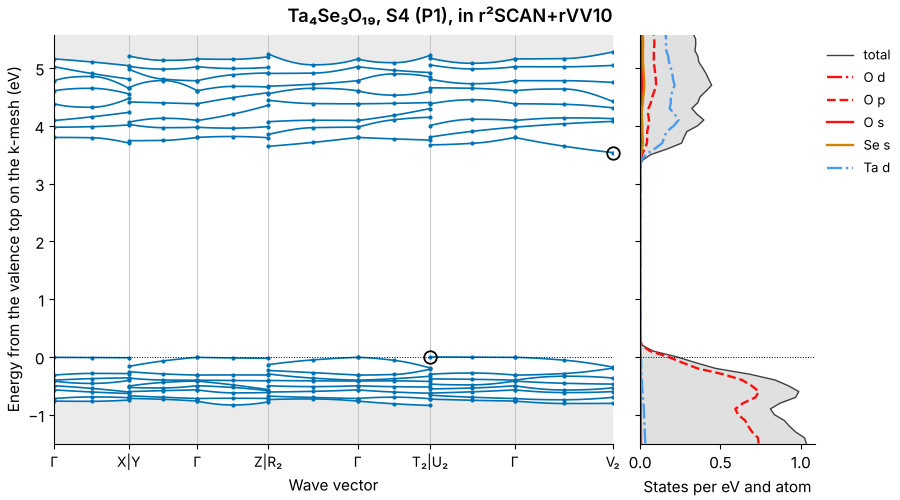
Bands and density of states of S4, in its cell of 26 atoms. The gap is 3.54 eV and indirect. The valence top lies at U₂ with most weight on O p, and the conduction bottom at V₂ with most on Ta d. Dots are calculated levels and lines join them in order of energy; only 16 bands round the valence top were kept, and any others lie in the grey areas. Rings mark the band edges.

S5, an ordered state, has 52 atoms in the cell that was calculated.
Its relaxation, from the learned potential's structure, with the volume in Å³/atom, the pressure in GPa, the largest force in eV/Å and the energy in meV/atom above the last step's:
13.583 +2.02 0.761 +2.32
13.336 +3.06 0.736 +3.51
13.644 -0.33 0.117 +0.34
13.613 -0.35 0.180 +0.40
13.583 +0.12 0.154 +0.22
13.593 +0.05 0.137 +0.24
13.609 -0.07 0.047 +0.05
13.608 -0.10 0.110 +0.09
13.598 -0.02 0.038 0.00
Relaxed:
P1; a 7.158, b 9.365, c 12.138, α 69.8, β 74.6, γ 69.9
Ta 0.946 0.867 0.278
Ta 0.359 0.615 0.482
Ta 0.533 0.910 0.535
Ta 0.437 0.981 0.830
Ta 0.523 0.360 0.781
Ta 0.907 0.094 0.989
Ta 0.084 0.402 0.027
Ta 0.888 0.486 0.320
Se 0.942 0.082 0.453
Se 0.402 0.306 0.369
Se 0.357 0.011 0.123
Se 0.481 0.572 0.966
Se 0.958 0.789 0.862
Se 0.891 0.546 0.610
O 0.279 0.204 0.117
O 0.794 0.011 0.149
O 0.497 0.993 0.994
O 0.736 0.864 0.812
O 0.162 0.739 0.379
O 0.379 0.118 0.450
O 0.344 0.395 0.477
O 0.824 0.281 0.426
O 0.417 0.942 0.692
O 0.162 0.077 0.878
O 0.713 0.707 0.629
O 0.083 0.171 0.635
O 0.957 0.062 0.317
O 0.452 0.915 0.241
O 0.739 0.019 0.536
O 0.962 0.096 0.686
O 0.517 0.172 0.755
O 0.368 0.798 0.520
O 0.723 0.862 0.397
O 0.101 0.571 0.622
O 0.483 0.486 0.627
O 0.915 0.515 0.482
O 0.180 0.367 0.319
O 0.698 0.219 0.906
O 0.914 0.608 0.946
O 0.919 0.880 0.967
O 0.383 0.772 0.936
O 0.912 0.437 0.180
O 0.602 0.582 0.373
O 0.158 0.952 0.125
O 0.559 0.671 0.145
O 0.499 0.556 0.830
O 0.834 0.397 0.719
O 0.263 0.520 0.042
O 0.418 0.615 0.191
O 0.955 0.681 0.243
O 0.937 0.275 0.018
O 0.267 0.376 0.879
Ta has 5 or 6 O at 1.84–2.26 Å, not counting any longer bonds; Se has 3 or 4 O at 1.59–1.74 Å; O–O contacts of 1.21 Å.
By those neighbours, the Ta polyhedra share corners with one another and form a three-dimensional network; no two Se share an anion. All the bonds between cations and anions together form isolated groups and a three-dimensional network.

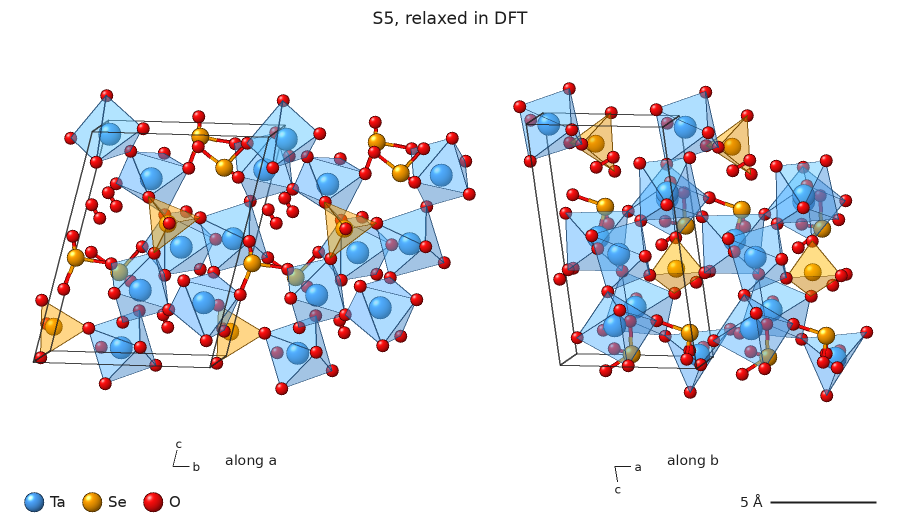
S5, relaxed in DFT, seen along a (left) and along b (right), with its conventional cell outlined. Polyhedra are drawn round Ta and Se where four to nine neighbours enclose it.

Volume 13.60 Å³/atom. Energy +10.3 meV/atom above DFT's lowest, where the learned potential had +11.3 above its own lowest of these.
On the final k-mesh, 4×3×2, the largest force is 0.039 eV/Å.
The gap is 2.68 eV, and the smallest direct one 2.71 eV.
The valence top lies at k = (0.000, 0.000, 0.000) in the calculated cell's axes in the up spin, and is 94% O p. Its inverse masses along x, y and z are 0.44, 0.17 and 0.07 per electron mass.
The conduction bottom lies at k = (0.000, 0.333, 0.500) in the calculated cell's axes in the down spin, and is 93% O p and 3% Ta d. Its inverse masses along x, y and z are 0.04, 0.01 and 0.02 per electron mass.
The net moment's size is 4.00 μB for the 52 atoms, with O 0.00 to 0.91 in the atoms' spheres.
The relaxation and the bands in r²SCAN+rVV10 took 12613 s on 16 CPU cores (AMD EPYC).
The density of states per eV and atom, smeared by 0.1 eV, against the energy in eV from the valence top. An orbital's share counts only what lies in the atoms' spheres. Energies with no states are left out. Columns: total, O p, Se p, Ta d, up, down.
-7.8: 0.01 0.01 0.00 0.00 0.01 0.00
-7.6: 0.19 0.14 0.00 0.00 0.19 0.00
-7.4: 0.25 0.18 0.01 0.00 0.24 0.01
-7.2: 0.24 0.16 0.02 0.01 0.16 0.08
-7.0: 0.16 0.09 0.03 0.01 0.09 0.08
-6.8: 0.24 0.13 0.05 0.01 0.14 0.11
-6.6: 0.23 0.12 0.04 0.01 0.10 0.13
-6.4: 0.57 0.31 0.09 0.04 0.24 0.34
-6.2: 0.51 0.28 0.08 0.04 0.23 0.29
-6.0: 0.36 0.19 0.06 0.02 0.18 0.18
-5.8: 0.47 0.25 0.08 0.03 0.23 0.23
-5.6: 0.26 0.13 0.04 0.01 0.09 0.17
-5.4: 0.24 0.12 0.03 0.01 0.09 0.15
-5.2: 0.37 0.19 0.04 0.04 0.16 0.20
-5.0: 0.44 0.25 0.03 0.06 0.17 0.26
-4.8: 0.39 0.21 0.03 0.05 0.21 0.18
-4.6: 0.29 0.16 0.02 0.04 0.11 0.18
-4.4: 0.41 0.22 0.02 0.06 0.18 0.22
-4.2: 0.42 0.24 0.01 0.06 0.21 0.21
-4.0: 0.55 0.31 0.01 0.08 0.28 0.28
-3.8: 0.59 0.33 0.01 0.08 0.30 0.30
-3.6: 0.60 0.34 0.01 0.07 0.31 0.30
-3.4: 0.58 0.33 0.01 0.06 0.29 0.29
-3.2: 0.57 0.33 0.01 0.06 0.29 0.29
-3.0: 0.62 0.36 0.01 0.06 0.31 0.31
-2.8: 0.65 0.39 0.01 0.06 0.32 0.32
-2.6: 0.67 0.41 0.01 0.05 0.34 0.33
-2.4: 0.71 0.45 0.01 0.05 0.36 0.35
-2.2: 0.76 0.48 0.01 0.05 0.38 0.38
-2.0: 0.75 0.49 0.01 0.04 0.38 0.37
-1.8: 0.74 0.50 0.01 0.04 0.37 0.37
-1.6: 0.74 0.51 0.01 0.03 0.37 0.37
-1.4: 0.75 0.53 0.01 0.02 0.38 0.37
-1.2: 0.87 0.63 0.01 0.02 0.45 0.43
-1.0: 0.95 0.69 0.01 0.02 0.48 0.47
-0.8: 1.03 0.76 0.01 0.02 0.51 0.51
-0.6: 0.98 0.73 0.01 0.01 0.50 0.49
-0.4: 0.78 0.58 0.01 0.01 0.41 0.37
-0.2: 0.58 0.43 0.01 0.01 0.37 0.21
0.0: 0.23 0.17 0.01 0.00 0.15 0.08
0.2: 0.01 0.01 0.00 0.00 0.01 0.00
2.6: 0.07 0.05 0.00 0.00 0.00 0.07
2.8: 0.23 0.17 0.00 0.00 0.00 0.23
3.0: 0.09 0.06 0.00 0.00 0.00 0.09
3.6: 0.10 0.01 0.00 0.07 0.06 0.05
3.8: 0.34 0.03 0.01 0.21 0.17 0.17
4.0: 0.34 0.04 0.01 0.21 0.17 0.17
4.2: 0.31 0.04 0.01 0.18 0.15 0.15
4.4: 0.26 0.04 0.01 0.14 0.13 0.13
4.6: 0.32 0.06 0.01 0.17 0.16 0.16
4.8: 0.34 0.07 0.01 0.16 0.17 0.17
5.0: 0.34 0.07 0.02 0.17 0.17 0.17
5.2: 0.40 0.08 0.02 0.20 0.20 0.20
5.4: 0.43 0.08 0.03 0.21 0.22 0.22
5.6: 0.44 0.09 0.04 0.18 0.22 0.21
5.8: 0.50 0.11 0.06 0.18 0.25 0.25
6.0: 0.52 0.11 0.07 0.17 0.26 0.26
6.2: 0.48 0.10 0.06 0.16 0.24 0.24
6.4: 0.42 0.09 0.05 0.14 0.21 0.21
6.6: 0.44 0.10 0.04 0.17 0.22 0.22
6.8: 0.33 0.08 0.03 0.13 0.16 0.17
7.0: 0.30 0.07 0.03 0.11 0.15 0.15
7.2: 0.29 0.06 0.03 0.11 0.14 0.15
7.4: 0.29 0.06 0.03 0.11 0.15 0.15
7.6: 0.21 0.05 0.03 0.07 0.11 0.10
7.8: 0.33 0.07 0.05 0.09 0.17 0.16
8.0: 0.27 0.06 0.04 0.06 0.13 0.14
8.2: 0.18 0.04 0.03 0.04 0.09 0.09
8.4: 0.31 0.07 0.04 0.07 0.15 0.15
8.6: 0.27 0.06 0.04 0.06 0.13 0.13
8.8: 0.20 0.04 0.02 0.05 0.10 0.10
9.0: 0.21 0.04 0.02 0.06 0.11 0.11
9.2: 0.25 0.04 0.02 0.07 0.12 0.12
9.4: 0.25 0.05 0.02 0.08 0.13 0.12
9.6: 0.26 0.05 0.02 0.07 0.14 0.12

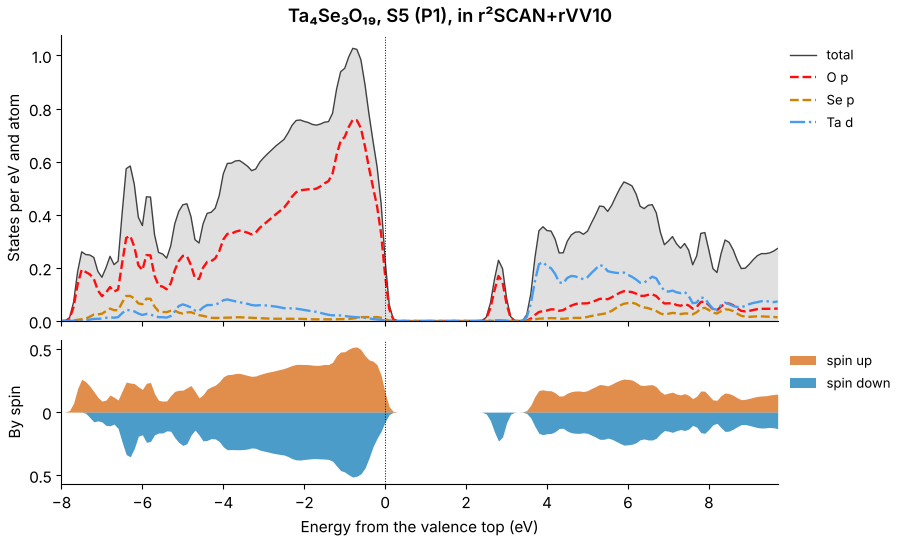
Density of states of S5, smeared by 0.1 eV. The gap on the k-mesh is 2.68 eV. The valence top has most weight on O p, and the conduction bottom on O p. No bands along a path were calculated for this cell of 52 atoms.

S6, an ordered state, has 26 atoms in the cell that was calculated.
Relaxed:
P1; a 6.963, b 7.915, c 8.021, α 63.9, β 71.8, γ 84.6
Ta 0.930 0.566 0.004
Ta 0.327 0.383 0.678
Ta 0.366 0.590 0.168
Ta 0.602 0.161 0.356
Se 0.529 0.036 0.006
Se 0.114 0.043 0.631
Se 0.629 0.695 0.686
O 0.661 0.637 0.101
O 0.273 0.527 0.438
O 0.722 0.905 0.512
O 0.539 0.257 0.539
O 0.555 0.584 0.581
O 0.431 0.337 0.220
O 0.838 0.308 0.173
O 0.139 0.481 0.829
O 0.338 0.986 0.520
O 0.996 0.166 0.480
O 0.430 0.705 0.857
O 0.620 0.028 0.176
O 0.340 0.870 0.119
O 0.413 0.238 0.927
O 0.018 0.836 0.804
O 0.147 0.159 0.756
O 0.807 0.574 0.772
O 0.097 0.583 0.140
O 0.697 0.018 0.828
Ta has 6 O at 1.85–2.25 Å; Se has 4 O at 1.59–1.70 Å.
By those neighbours, the Ta polyhedra share corners with one another and form sheets; no two Se share an anion. All the bonds between cations and anions together form a three-dimensional network.
Volume 14.49 Å³/atom. Energy +29.6 meV/atom above DFT's lowest, where the learned potential had +11.3 above its own lowest of these.
On the final k-mesh, 4×3×4, the largest force is 0.016 eV/Å.
The gap is 3.60 eV, and the smallest direct one 3.62 eV.
The valence top lies at Γ, and is 94% O p. Its inverse masses along x, y and z are 0.28, 0.35 and 0.10 per electron mass.
The conduction bottom lies at R_2, and is 64% Ta d, 19% O p, 8% Se s and 4% O s. Its inverse masses along x, y and z are 0.87, 0.76 and -0.03 per electron mass.
The relaxation and the bands in r²SCAN+rVV10 took 2045 s on 16 CPU cores (Intel(R) Xeon(R) Processor).
In our DFT code, on that code's own k-mesh, r²SCAN without rVV10 gives a gap of 3.69 eV and the hybrid with 26.9% exact exchange 6.09 eV. That share is 1/ε∞, with ε∞ = 3.71 from r²SCAN's linear response for S4, since this one's own ε∞ wasn't calculated. Adding the shift gives 6.00 eV.

S88, an ordered state, has 26 atoms in the cell that was calculated.
Relaxed:
P1; a 7.208, b 7.253, c 7.481, α 90.0, β 86.2, γ 80.6
Ta 0.659 0.967 0.909
Ta 0.910 0.596 0.964
Ta 0.642 0.308 0.272
Ta 0.309 0.308 0.681
Se 0.942 0.070 0.560
Se 0.236 0.601 0.304
Se 0.621 0.623 0.627
O 0.165 0.485 0.479
O 0.656 0.569 0.414
O 0.583 0.851 0.658
O 0.500 0.254 0.487
O 0.401 0.447 0.184
O 0.437 0.541 0.725
O 0.123 0.445 0.850
O 0.797 0.416 0.101
O 0.816 0.527 0.719
O 0.151 0.122 0.613
O 0.313 0.790 0.341
O 0.433 0.150 0.844
O 0.787 0.145 0.729
O 0.641 0.093 0.135
O 0.953 0.856 0.508
O 0.887 0.212 0.389
O 0.053 0.637 0.176
O 0.922 0.852 0.900
O 0.629 0.735 0.992
Ta has 6 O at 1.84–2.20 Å; Se has 4 O at 1.59–1.70 Å.
By those neighbours, the Ta polyhedra share corners and edges with one another and form a three-dimensional network; no two Se share an anion. All the bonds between cations and anions together form a three-dimensional network.
Volume 14.81 Å³/atom. Energy +48.4 meV/atom above DFT's lowest, where the learned potential had +30.5 above its own lowest of these.
On the final k-mesh, 4×3×3, the largest force is 0.021 eV/Å.
The gap is 3.89 eV, and the smallest direct one 3.92 eV.
The valence top lies at U_2, and is 94% O p and 3% Se d. Its inverse masses along x, y and z are 0.21, 0.16 and 0.21 per electron mass.
The conduction bottom lies at Γ, and is 43% Ta d, 30% O p, 13% Se s and 8% O s. Its inverse masses along x, y and z are 1.29, 0.57 and 0.19 per electron mass.
The relaxation and the bands in r²SCAN+rVV10 took 2494 s on 16 CPU cores (Intel(R) Xeon(R) Processor).
In our DFT code, on that code's own k-mesh, r²SCAN without rVV10 gives a gap of 3.93 eV and the hybrid with 26.9% exact exchange 6.43 eV. That share is 1/ε∞, with ε∞ = 3.71 from r²SCAN's linear response for S4, since this one's own ε∞ wasn't calculated. Adding the shift gives 6.39 eV.
